# The electronic structure of Cs8Sr2Mn2HgPb3Br24, state by state (part 1 of 2)

The nominal charges in Cs8Sr2Mn2HgPb3Br24 are Cs +1, Sr +2, Mn +2, Hg +2, Pb +2 and Br -1. A search with a learned interatomic potential found its low states, of which a few were chosen to stand for the rest. The states were relaxed in DFT (VASP 6.6.1, r²SCAN+rVV10, PAW, a cutoff of 600 eV, no spin-orbit coupling and no U), keeping their symmetry. They were picked by the potential's energies, as the lowest states of the close polymorphs and of some unlike ones, with samples of the orderings, so some low states are left out. The relaxations used a coarser k-mesh than the final energies and bands. Spins started parallel, so other magnetic orders weren't tried here. A structure is given by its space group, its conventional cell in Å and degrees, and one atom of each site, with its Wyckoff position and fractional coordinates. Wave vectors and meshes refer to the primitive cell that was calculated, which isn't always the one printed. An atom's neighbours are those within 1.2 times the distance of its nearest, with each distance scaled by the two atoms' covalent radii, and any within the sum of those radii.

F1-1, one ordering of polymorph F3, has 40 atoms in the cell that was calculated.
Its relaxation, from the learned potential's structure, with the volume in Å³/atom, the pressure in GPa, the largest force in eV/Å and the energy in meV/atom above the last step's:
35.022 +0.47 0.311 +1.33
35.727 +0.11 0.307 +0.94
35.615 +0.04 0.103 +0.08
35.532 +0.01 0.036 0.00
Relaxed:
P1; a 8.951, b 10.647, c 16.427, α 89.1, β 89.9, γ 65.2
Cs 0.665 0.918 0.665
Cs 0.334 0.072 0.332
Cs 0.922 0.420 0.821
Cs 0.090 0.586 0.177
Cs 0.163 0.930 0.668
Cs 0.840 0.077 0.336
Cs 0.413 0.420 0.820
Cs 0.577 0.586 0.175
Sr 0.041 0.172 0.064
Sr 0.803 0.649 0.444
Mn 0.207 0.339 0.557
Mn 0.281 0.661 0.456
Hg 0.704 0.323 0.549
Pb 0.955 0.841 0.937
Pb 0.459 0.840 0.934
Pb 0.548 0.159 0.063
Br 0.904 0.966 0.117
Br 0.102 0.048 0.888
Br 0.166 0.469 0.406
Br 0.899 0.516 0.608
Br 0.025 0.709 0.784
Br 0.969 0.310 0.223
Br 0.274 0.215 0.697
Br 0.727 0.796 0.286
Br 0.975 0.830 0.503
Br 0.052 0.187 0.498
Br 0.213 0.342 0.998
Br 0.795 0.661 0.001
Br 0.384 0.964 0.113
Br 0.610 0.041 0.879
Br 0.621 0.459 0.410
Br 0.342 0.522 0.597
Br 0.525 0.701 0.781
Br 0.480 0.293 0.216
Br 0.763 0.221 0.694
Br 0.244 0.768 0.312
Br 0.449 0.808 0.505
Br 0.518 0.166 0.500
Br 0.700 0.341 0.996
Br 0.297 0.663 0.999
Cs has 9 Br at 3.56–4.14 Å; Sr has 6 Br at 2.94–3.14 Å; Mn has 6 Br at 2.57–3.00 Å; Hg has 4 Br at 2.56–2.96 Å; Pb has 6 Br at 2.85–3.26 Å.
By those neighbours, the Cs polyhedra share corners, edges and faces with one another and form a three-dimensional network; no two Sr share an anion; the Mn polyhedra share edges with one another and form isolated groups; no two Hg share an anion; the Pb polyhedra share edges with one another and form chains. All the bonds between cations and anions together form a three-dimensional network.

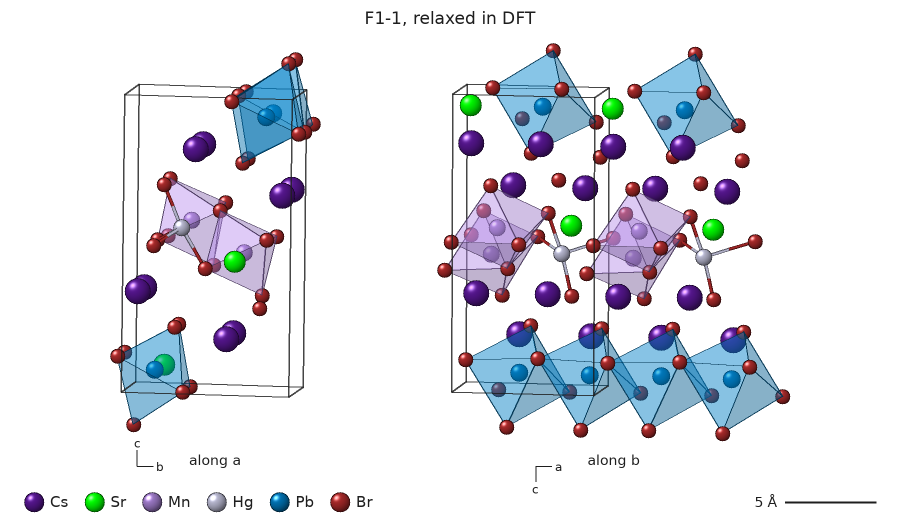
F1-1, relaxed in DFT, seen along a (left) and along b (right), with its conventional cell outlined. Polyhedra are drawn round Mn and Pb, and the bonds of Cs and Sr are left out.

Volume 35.53 Å³/atom. Energy 0.0 meV/atom above DFT's lowest, where the learned potential had 0.0 above its own lowest of these.
On the final k-mesh, 3×3×2, the largest force is 0.032 eV/Å.
The gap is 2.01 eV, and the smallest direct one 2.14 eV.
The valence top lies at k = (0.333, 0.000, 0.500) in the calculated cell's axes in the up spin, and is, by the weights at the k-mesh's own edge, 50% Br p and 48% Mn d. Its inverse masses along x, y and z are 0.13, 0.08 and 0.01 per electron mass.
The conduction bottom lies at k = (0.000, 0.000, 0.500) in the calculated cell's axes in the down spin, and is, by the weights at the k-mesh's own edge, 40% Br p, 39% Hg s, 6% Mn d, 5% Br s and 3% Hg d. Its inverse masses along x, y and z are 1.29, 0.23 and 0.10 per electron mass.
The net moment's size is 10.00 μB for the 40 atoms, with Mn 4.38 in the atoms' spheres.
The relaxation and the bands in r²SCAN+rVV10 took 97.28 CPU core-hours.
The density of states per eV and atom, smeared by 0.1 eV, against the energy in eV from the valence top. An orbital's share counts only what lies in the atoms' spheres. Energies with no states are left out. Columns: total, Mn d, Br p, Sr d, Cs p, Cs d, Hg d, Pb s, Pb p, up, down.
-8.0: 0.01 0.00 0.00 0.00 0.00 0.00 0.00 0.00 0.00 0.00 0.00
-7.8: 0.27 0.00 0.01 0.00 0.08 0.00 0.00 0.10 0.00 0.13 0.13
-7.6: 1.07 0.00 0.03 0.00 0.55 0.00 0.00 0.22 0.00 0.54 0.53
-7.4: 2.54 0.00 0.03 0.00 2.02 0.00 0.01 0.07 0.00 1.27 1.27
-7.2: 2.52 0.00 0.02 0.00 2.09 0.00 0.00 0.03 0.00 1.25 1.26
-7.0: 0.35 0.00 0.00 0.00 0.29 0.00 0.01 0.00 0.00 0.17 0.18
-6.8: 0.18 0.00 0.02 0.00 0.01 0.00 0.12 0.00 0.00 0.09 0.09
-6.6: 0.06 0.00 0.01 0.00 0.00 0.00 0.04 0.00 0.00 0.03 0.03
-6.4: 0.20 0.00 0.00 0.00 0.00 0.00 0.17 0.00 0.00 0.10 0.10
-6.2: 0.53 0.00 0.01 0.00 0.00 0.00 0.45 0.00 0.00 0.27 0.27
-6.0: 0.25 0.00 0.00 0.00 0.00 0.00 0.21 0.00 0.00 0.12 0.13
-5.8: 0.01 0.00 0.00 0.00 0.00 0.00 0.01 0.00 0.00 0.00 0.00
-4.8: 0.01 0.00 0.00 0.00 0.00 0.00 0.00 0.00 0.00 0.01 0.00
-4.6: 0.15 0.00 0.04 0.00 0.00 0.00 0.01 0.00 0.00 0.08 0.06
-4.4: 0.09 0.00 0.02 0.00 0.00 0.00 0.01 0.00 0.00 0.03 0.06
-4.2: 0.01 0.00 0.00 0.00 0.00 0.00 0.00 0.00 0.00 0.01 0.00
-4.0: 0.10 0.00 0.04 0.00 0.00 0.00 0.00 0.00 0.00 0.10 0.00
-3.8: 0.15 0.01 0.06 0.00 0.00 0.00 0.00 0.00 0.00 0.13 0.02
-3.6: 0.27 0.02 0.10 0.00 0.00 0.00 0.00 0.00 0.00 0.11 0.16
-3.4: 0.77 0.10 0.30 0.00 0.01 0.00 0.00 0.00 0.02 0.48 0.29
-3.2: 0.95 0.12 0.38 0.00 0.01 0.00 0.00 0.00 0.02 0.59 0.36
-3.0: 1.03 0.07 0.44 0.00 0.01 0.00 0.00 0.00 0.03 0.56 0.47
-2.8: 1.09 0.09 0.47 0.00 0.01 0.00 0.00 0.00 0.02 0.61 0.47
-2.6: 0.96 0.08 0.43 0.00 0.01 0.00 0.00 0.00 0.02 0.51 0.46
-2.4: 1.03 0.08 0.49 0.01 0.01 0.00 0.00 0.00 0.01 0.49 0.54
-2.2: 1.41 0.06 0.72 0.01 0.02 0.00 0.00 0.00 0.01 0.67 0.74
-2.0: 1.67 0.07 0.88 0.01 0.02 0.00 0.01 0.00 0.00 0.80 0.86
-1.8: 1.97 0.06 1.08 0.01 0.03 0.01 0.01 0.00 0.00 0.96 1.01
-1.6: 2.18 0.05 1.22 0.01 0.03 0.01 0.00 0.00 0.00 1.07 1.12
-1.4: 1.79 0.05 1.02 0.00 0.03 0.01 0.00 0.00 0.00 0.90 0.90
-1.2: 1.34 0.05 0.76 0.00 0.02 0.00 0.01 0.01 0.00 0.72 0.62
-1.0: 1.02 0.03 0.58 0.00 0.01 0.00 0.01 0.03 0.00 0.53 0.49
-0.8: 0.59 0.01 0.33 0.00 0.00 0.00 0.01 0.05 0.00 0.31 0.28
-0.6: 0.27 0.03 0.13 0.00 0.00 0.00 0.00 0.03 0.00 0.18 0.09
-0.4: 0.09 0.03 0.04 0.00 0.00 0.00 0.00 0.00 0.00 0.09 0.00
-0.2: 0.18 0.07 0.07 0.00 0.00 0.00 0.00 0.00 0.00 0.18 0.00
0.0: 0.13 0.05 0.05 0.00 0.00 0.00 0.00 0.00 0.00 0.13 0.00
0.2: 0.01 0.00 0.00 0.00 0.00 0.00 0.00 0.00 0.00 0.01 0.00
2.0: 0.06 0.00 0.02 0.00 0.00 0.00 0.00 0.00 0.00 0.02 0.04
2.2: 0.16 0.00 0.05 0.00 0.00 0.00 0.00 0.00 0.00 0.08 0.07
2.4: 0.03 0.00 0.01 0.00 0.00 0.00 0.00 0.00 0.00 0.02 0.01
2.8: 0.02 0.00 0.00 0.00 0.00 0.00 0.00 0.00 0.01 0.01 0.01
3.0: 0.06 0.00 0.00 0.00 0.00 0.00 0.00 0.00 0.02 0.03 0.03
3.2: 0.05 0.03 0.00 0.00 0.00 0.00 0.00 0.00 0.00 0.01 0.04
3.4: 0.46 0.22 0.03 0.00 0.00 0.00 0.00 0.00 0.05 0.08 0.38
3.6: 0.58 0.27 0.04 0.00 0.00 0.00 0.00 0.00 0.06 0.12 0.46
3.8: 0.53 0.12 0.06 0.00 0.00 0.00 0.00 0.00 0.10 0.19 0.34
4.0: 0.51 0.16 0.05 0.00 0.00 0.00 0.00 0.00 0.09 0.15 0.36
4.2: 0.63 0.13 0.07 0.00 0.00 0.01 0.00 0.00 0.14 0.24 0.39
4.4: 0.54 0.01 0.07 0.00 0.00 0.01 0.00 0.00 0.16 0.26 0.27
4.6: 0.23 0.00 0.03 0.01 0.00 0.00 0.00 0.00 0.05 0.14 0.09
4.8: 0.16 0.00 0.02 0.01 0.00 0.01 0.00 0.00 0.01 0.12 0.05
5.0: 0.25 0.00 0.02 0.02 0.00 0.01 0.00 0.00 0.00 0.14 0.11
5.2: 0.47 0.00 0.02 0.09 0.00 0.03 0.00 0.00 0.00 0.23 0.23
5.4: 0.69 0.01 0.04 0.16 0.00 0.03 0.00 0.00 0.01 0.35 0.34
5.6: 0.60 0.01 0.03 0.11 0.00 0.04 0.00 0.00 0.01 0.30 0.30
5.8: 0.57 0.00 0.03 0.06 0.01 0.06 0.00 0.00 0.00 0.30 0.27
6.0: 0.67 0.00 0.03 0.04 0.01 0.08 0.00 0.00 0.00 0.32 0.35

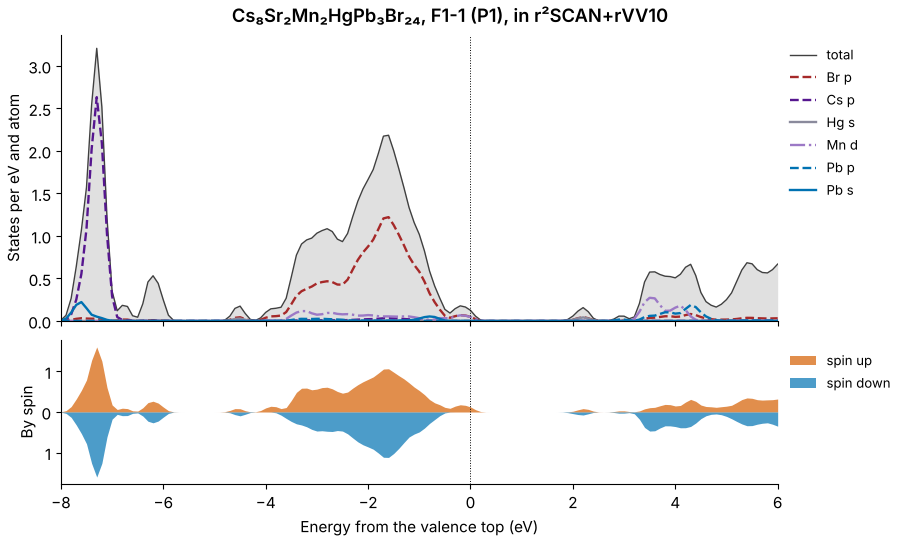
Density of states of F1-1, smeared by 0.1 eV. The gap on the k-mesh is 2.01 eV. The valence top has most weight on Br p, and the conduction bottom on Br p. No bands along a path were calculated for this cell of 40 atoms.

F1-15, an ordering of polymorph F3, has 40 atoms in the cell that was calculated.
Its relaxation, from the learned potential's structure, with the volume in Å³/atom, the pressure in GPa, the largest force in eV/Å and the energy in meV/atom above the last step's:
35.085 +0.47 0.333 +1.33
35.791 +0.11 0.323 +0.92
35.643 +0.02 0.055 +0.04
35.596 +0.01 0.028 0.00
Relaxed:
P1; a 8.961, b 10.671, c 16.402, α 91.2, β 90.1, γ 114.8
Cs 0.589 0.920 0.682
Cs 0.420 0.083 0.323
Cs 0.338 0.419 0.837
Cs 0.666 0.572 0.168
Cs 0.080 0.918 0.680
Cs 0.910 0.082 0.322
Cs 0.839 0.430 0.832
Cs 0.163 0.582 0.164
Sr 0.959 0.670 0.438
Sr 0.453 0.660 0.438
Mn 0.790 0.837 0.944
Mn 0.718 0.160 0.045
Hg 0.293 0.829 0.950
Pb 0.541 0.334 0.567
Pb 0.198 0.156 0.056
Pb 0.041 0.335 0.563
Br 0.841 0.974 0.094
Br 0.100 0.013 0.893
Br 0.612 0.464 0.390
Br 0.392 0.541 0.614
Br 0.727 0.713 0.802
Br 0.272 0.299 0.215
Br 0.476 0.200 0.721
Br 0.522 0.796 0.280
Br 0.791 0.841 0.506
Br 0.206 0.159 0.498
Br 0.555 0.310 0.995
Br 0.486 0.671 0.000
Br 0.382 0.963 0.089
Br 0.662 0.024 0.903
Br 0.101 0.466 0.386
Br 0.897 0.543 0.613
Br 0.239 0.721 0.806
Br 0.759 0.270 0.189
Br 0.979 0.208 0.718
Br 0.028 0.806 0.279
Br 0.297 0.840 0.508
Br 0.701 0.158 0.500
Br 0.027 0.330 0.998
Br 0.947 0.685 0.003
Cs has 9 Br at 3.56–4.14 Å; Sr has 6 Br at 2.94–3.14 Å; Mn has 6 Br at 2.57–2.96 Å; Hg has 4 Br at 2.56–3.01 Å; Pb has 6 Br at 2.85–3.20 Å.
By those neighbours, the Cs polyhedra share corners, edges and faces with one another and form a three-dimensional network; the Sr polyhedra share edges with one another and form chains; the Mn polyhedra share edges with one another and form isolated groups; no two Hg share an anion; the Pb polyhedra share edges with one another and form isolated groups and chains. All the bonds between cations and anions together form a three-dimensional network.

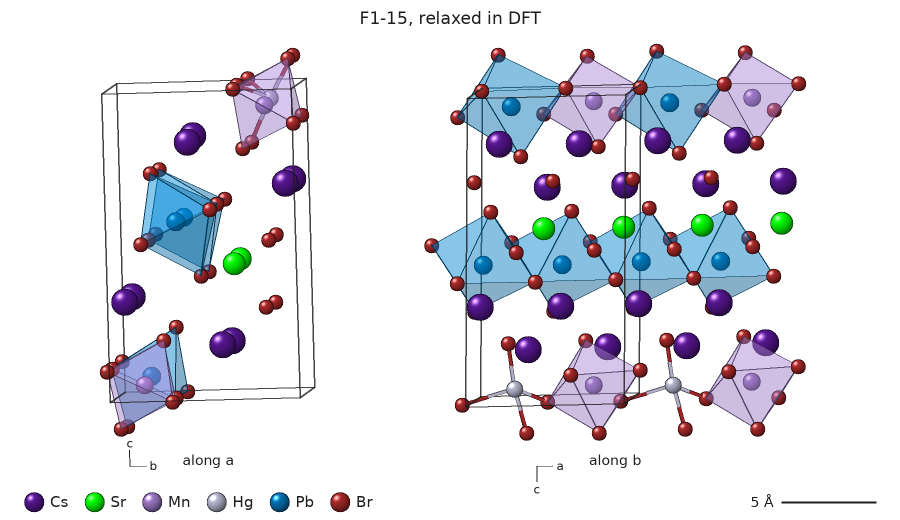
F1-15, relaxed in DFT, seen along a (left) and along b (right), with its conventional cell outlined. Polyhedra are drawn round Mn and Pb, and the bonds of Cs and Sr are left out.

Volume 35.60 Å³/atom. Energy +1.2 meV/atom above DFT's lowest, where the learned potential had +0.9 above its own lowest of these.
On the final k-mesh, 3×3×2, the largest force is 0.027 eV/Å.
The gap is 2.04 eV, and the smallest direct one 2.14 eV.
The valence top lies at k = (0.333, 0.000, 0.500) in the calculated cell's axes in the up spin, and is, by the weights at the k-mesh's own edge, 50% Br p and 48% Mn d. Its inverse masses along x, y and z are 0.03, 0.08 and 0.02 per electron mass.
The conduction bottom lies at k = (0.000, 0.000, 0.500) in the calculated cell's axes in the down spin, and is, by the weights at the k-mesh's own edge, 40% Br p, 39% Hg s, 6% Mn d, 5% Br s and 4% Hg d. Its inverse masses along x, y and z are 1.26, 0.21 and 0.01 per electron mass.
The net moment's size is 10.00 μB for the 40 atoms, with Mn 4.38 in the atoms' spheres.
The relaxation and the bands in r²SCAN+rVV10 took 95.97 CPU core-hours.
The density of states per eV and atom, smeared by 0.1 eV, against the energy in eV from the valence top. An orbital's share counts only what lies in the atoms' spheres. Energies with no states are left out. Columns: total, Mn d, Br p, Sr d, Cs p, Cs d, Hg d, Pb s, Pb p, up, down.
-8.0: 0.02 0.00 0.00 0.00 0.00 0.00 0.00 0.01 0.00 0.01 0.01
-7.8: 0.27 0.00 0.01 0.00 0.07 0.00 0.00 0.11 0.00 0.14 0.14
-7.6: 1.02 0.00 0.03 0.00 0.54 0.00 0.00 0.20 0.00 0.51 0.50
-7.4: 2.49 0.00 0.03 0.00 1.99 0.00 0.01 0.07 0.00 1.25 1.24
-7.2: 2.51 0.00 0.02 0.00 2.07 0.00 0.01 0.04 0.00 1.25 1.26
-7.0: 0.44 0.00 0.00 0.00 0.37 0.00 0.01 0.00 0.00 0.22 0.22
-6.8: 0.19 0.00 0.02 0.00 0.02 0.00 0.12 0.00 0.00 0.10 0.09
-6.6: 0.06 0.00 0.01 0.00 0.00 0.00 0.04 0.00 0.00 0.03 0.03
-6.4: 0.17 0.00 0.00 0.00 0.00 0.00 0.14 0.00 0.00 0.09 0.08
-6.2: 0.51 0.00 0.01 0.00 0.00 0.00 0.43 0.00 0.00 0.25 0.25
-6.0: 0.31 0.00 0.00 0.00 0.00 0.00 0.26 0.00 0.00 0.15 0.15
-5.8: 0.01 0.00 0.00 0.00 0.00 0.00 0.01 0.00 0.00 0.01 0.01
-4.6: 0.11 0.00 0.03 0.00 0.00 0.00 0.01 0.00 0.00 0.07 0.04
-4.4: 0.13 0.00 0.03 0.00 0.00 0.00 0.01 0.00 0.00 0.05 0.08
-4.2: 0.01 0.00 0.00 0.00 0.00 0.00 0.00 0.00 0.00 0.00 0.00
-4.0: 0.09 0.00 0.03 0.00 0.00 0.00 0.00 0.00 0.00 0.09 0.00
-3.8: 0.15 0.01 0.06 0.00 0.00 0.00 0.00 0.00 0.00 0.14 0.01
-3.6: 0.32 0.03 0.12 0.00 0.00 0.00 0.00 0.00 0.00 0.17 0.15
-3.4: 0.81 0.09 0.32 0.00 0.01 0.00 0.00 0.00 0.02 0.48 0.33
-3.2: 0.98 0.10 0.40 0.00 0.01 0.00 0.00 0.00 0.03 0.55 0.43
-3.0: 0.91 0.07 0.39 0.00 0.01 0.00 0.00 0.00 0.02 0.52 0.40
-2.8: 0.94 0.09 0.40 0.00 0.01 0.00 0.00 0.00 0.02 0.54 0.40
-2.6: 1.00 0.09 0.45 0.00 0.01 0.00 0.00 0.00 0.02 0.52 0.47
-2.4: 1.30 0.09 0.62 0.01 0.01 0.00 0.00 0.00 0.01 0.66 0.64
-2.2: 1.51 0.08 0.76 0.01 0.02 0.00 0.00 0.00 0.01 0.74 0.77
-2.0: 1.66 0.08 0.87 0.01 0.02 0.00 0.01 0.00 0.01 0.83 0.83
-1.8: 1.81 0.05 0.99 0.01 0.03 0.01 0.01 0.00 0.01 0.85 0.96
-1.6: 2.02 0.04 1.13 0.01 0.03 0.01 0.00 0.00 0.00 0.94 1.07
-1.4: 1.85 0.05 1.04 0.00 0.03 0.01 0.00 0.00 0.00 0.92 0.92
-1.2: 1.32 0.05 0.75 0.00 0.02 0.00 0.01 0.00 0.00 0.72 0.60
-1.0: 0.97 0.03 0.56 0.00 0.01 0.00 0.01 0.02 0.00 0.51 0.46
-0.8: 0.62 0.02 0.34 0.00 0.00 0.00 0.01 0.05 0.00 0.32 0.30
-0.6: 0.34 0.04 0.17 0.00 0.00 0.00 0.00 0.03 0.00 0.22 0.12
-0.4: 0.10 0.02 0.04 0.00 0.00 0.00 0.00 0.00 0.00 0.09 0.01
-0.2: 0.18 0.07 0.07 0.00 0.00 0.00 0.00 0.00 0.00 0.18 0.00
0.0: 0.14 0.05 0.05 0.00 0.00 0.00 0.00 0.00 0.00 0.14 0.00
0.2: 0.01 0.00 0.00 0.00 0.00 0.00 0.00 0.00 0.00 0.01 0.00
2.0: 0.04 0.00 0.01 0.00 0.00 0.00 0.00 0.00 0.00 0.01 0.03
2.2: 0.15 0.00 0.04 0.00 0.00 0.00 0.00 0.00 0.00 0.08 0.07
2.4: 0.05 0.00 0.01 0.00 0.00 0.00 0.00 0.00 0.00 0.03 0.02
2.8: 0.03 0.00 0.00 0.00 0.00 0.00 0.00 0.00 0.01 0.02 0.02
3.0: 0.05 0.00 0.00 0.00 0.00 0.00 0.00 0.00 0.02 0.03 0.03
3.2: 0.14 0.04 0.01 0.00 0.00 0.00 0.00 0.00 0.02 0.04 0.10
3.4: 0.47 0.20 0.03 0.00 0.00 0.00 0.00 0.00 0.06 0.09 0.39
3.6: 0.46 0.26 0.03 0.00 0.00 0.00 0.00 0.00 0.04 0.08 0.38
3.8: 0.30 0.10 0.03 0.00 0.00 0.00 0.00 0.00 0.05 0.08 0.22
4.0: 0.79 0.15 0.09 0.00 0.00 0.01 0.00 0.00 0.17 0.30 0.48
4.2: 0.67 0.15 0.08 0.00 0.00 0.01 0.00 0.00 0.15 0.25 0.43
4.4: 0.48 0.03 0.06 0.01 0.00 0.01 0.00 0.00 0.12 0.22 0.26
4.6: 0.23 0.00 0.03 0.01 0.00 0.00 0.00 0.00 0.05 0.12 0.11
4.8: 0.19 0.00 0.02 0.02 0.00 0.01 0.00 0.00 0.01 0.14 0.05
5.0: 0.34 0.00 0.02 0.06 0.00 0.01 0.00 0.00 0.00 0.22 0.13
5.2: 0.46 0.00 0.03 0.09 0.00 0.02 0.00 0.00 0.01 0.23 0.23
5.4: 0.39 0.00 0.02 0.05 0.00 0.03 0.00 0.00 0.00 0.21 0.18
5.6: 0.54 0.00 0.03 0.08 0.00 0.04 0.00 0.00 0.00 0.25 0.29
5.8: 0.66 0.00 0.03 0.09 0.01 0.07 0.00 0.00 0.00 0.32 0.34
6.0: 0.76 0.00 0.03 0.07 0.01 0.09 0.00 0.00 0.01 0.36 0.40

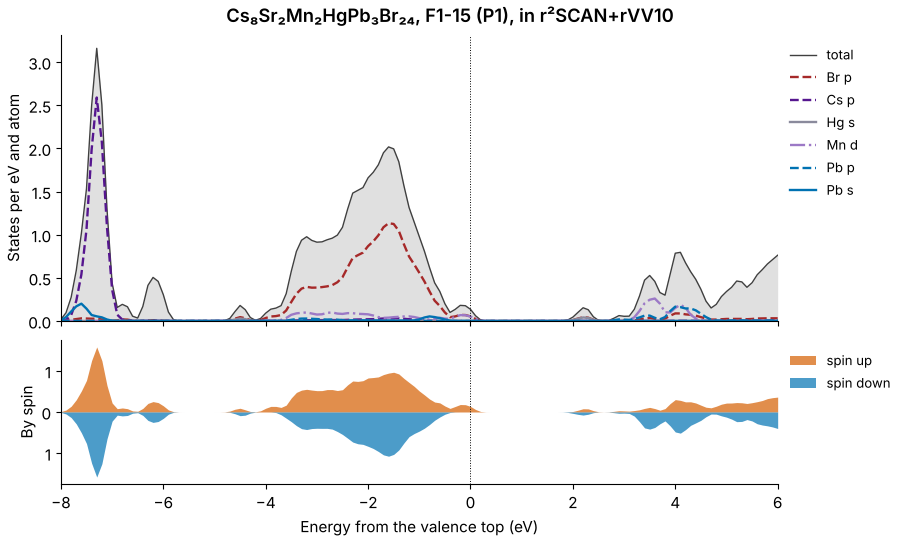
Density of states of F1-15, smeared by 0.1 eV. The gap on the k-mesh is 2.04 eV. The valence top has most weight on Br p, and the conduction bottom on Br p. No bands along a path were calculated for this cell of 40 atoms.

F1-61, an ordering of polymorph F3, has 40 atoms in the cell that was calculated.
Its relaxation, from the learned potential's structure, with the volume in Å³/atom, the pressure in GPa, the largest force in eV/Å and the energy in meV/atom above the last step's:
34.922 +0.84 1.317 +48.61
35.626 +0.47 1.304 +49.34
34.951 +0.73 1.093 +28.71
35.021 +0.56 0.712 +12.02
35.107 +0.43 0.569 +5.40
35.297 +0.28 0.412 +2.86
35.402 +0.18 0.408 +2.13
35.518 -0.01 0.331 +1.48
35.455 -0.10 0.314 +1.74
35.392 +0.03 0.651 +4.12
35.434 +0.03 0.210 +1.11
35.459 -0.01 0.242 +0.67
35.409 +0.01 0.240 +1.26
35.402 +0.03 0.155 +0.71
35.412 +0.02 0.201 +0.53
35.434 +0.01 0.156 +0.32
35.392 +0.01 0.266 +0.63
35.396 +0.02 0.190 +0.19
35.414 +0.02 0.180 +0.17
35.424 0.00 0.037 0.00
Relaxed:
P1; a 8.881, b 10.635, c 16.494, α 90.0, β 90.0, γ 114.6
Cs 0.326 0.915 0.325
Cs 0.674 0.087 0.675
Cs 0.084 0.424 0.171
Cs 0.915 0.575 0.829
Cs 0.838 0.917 0.324
Cs 0.160 0.081 0.674
Cs 0.583 0.416 0.168
Cs 0.414 0.584 0.835
Sr 0.793 0.336 0.434
Sr 0.450 0.154 0.938
Mn 0.960 0.163 0.946
Mn 0.038 0.839 0.055
Hg 0.288 0.326 0.443
Pb 0.702 0.659 0.560
Pb 0.211 0.668 0.560
Pb 0.550 0.844 0.064
Br 0.083 0.967 0.904
Br 0.917 0.032 0.096
Br 0.863 0.461 0.608
Br 0.148 0.533 0.390
Br 0.978 0.718 0.195
Br 0.022 0.282 0.805
Br 0.718 0.190 0.276
Br 0.279 0.803 0.719
Br 0.040 0.839 0.498
Br 0.963 0.163 0.500
Br 0.802 0.316 0.003
Br 0.197 0.687 0.998
Br 0.645 0.981 0.893
Br 0.353 0.024 0.106
Br 0.343 0.449 0.597
Br 0.627 0.527 0.388
Br 0.477 0.701 0.215
Br 0.521 0.303 0.783
Br 0.232 0.216 0.297
Br 0.769 0.792 0.716
Br 0.553 0.847 0.498
Br 0.452 0.163 0.503
Br 0.271 0.331 0.000
Br 0.724 0.671 0.002
Cs has 9 Br at 3.56–4.14 Å; Sr has 6 Br at 2.94–3.11 Å; Mn has 6 Br at 2.59–2.81 Å; Hg has 6 Br at 2.63–3.08 Å; Pb has 6 Br at 2.86–3.16 Å.
By those neighbours, the Cs polyhedra share corners, edges and faces with one another and form a three-dimensional network; no two Sr share an anion; the Mn polyhedra share edges with one another and form isolated groups; no two Hg share an anion; the Pb polyhedra share edges with one another and form isolated groups and chains. All the bonds between cations and anions together form a three-dimensional network.

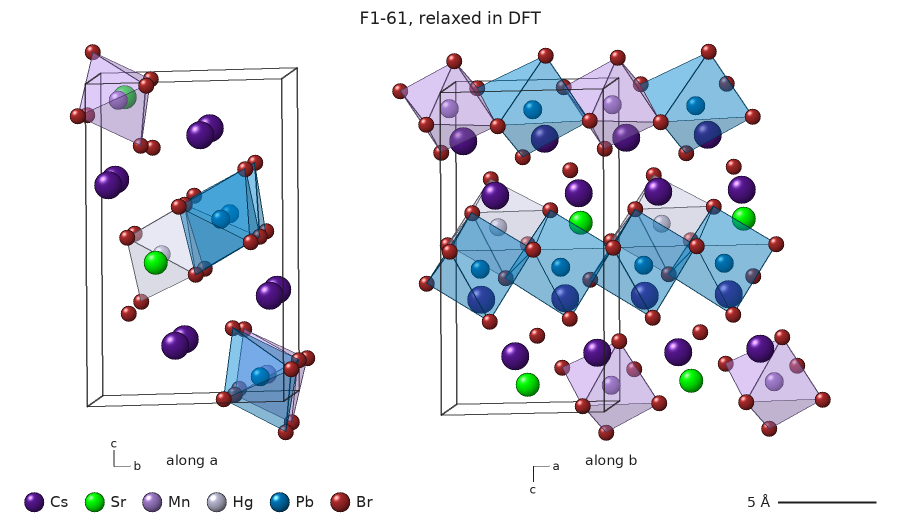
F1-61, relaxed in DFT, seen along a (left) and along b (right), with its conventional cell outlined. Polyhedra are drawn round Mn, Hg and Pb, and the bonds of Cs and Sr are left out.

Volume 35.42 Å³/atom. Energy +2.4 meV/atom above DFT's lowest, where the learned potential had +2.8 above its own lowest of these.
On the final k-mesh, 3×3×2, the largest force is 0.041 eV/Å.
The gap is 2.25 eV, and the smallest direct one 2.27 eV.
The valence top lies at k = (0.333, 0.333, 0.000) in the calculated cell's axes in the up spin, and is, by the weights at the k-mesh's own edge, 51% Br p and 47% Mn d. Its inverse masses along x, y and z are 0.07, 0.08 and 0.01 per electron mass.
The conduction bottom lies at k = (0.000, 0.000, 0.000) in the calculated cell's axes in the down spin, and is, by the weights at the k-mesh's own edge, 45% Hg s, 42% Br p and 5% Br s. Its inverse masses along x, y and z are 0.97, 0.07 and 0.10 per electron mass.
The net moment's size is 10.00 μB for the 40 atoms, with Mn 4.38 in the atoms' spheres.
The relaxation and the bands in r²SCAN+rVV10 took 15746 s on 60 CPU cores (Intel(R) Xeon(R) Processor).
The density of states per eV and atom, smeared by 0.1 eV, against the energy in eV from the valence top. An orbital's share counts only what lies in the atoms' spheres. Energies with no states are left out. Columns: total, Sr d, Pb s, Pb p, Br p, Mn d, Cs p, Cs d, Hg d, up, down.
-7.6: 0.26 0.00 0.08 0.00 0.01 0.00 0.09 0.00 0.00 0.13 0.12
-7.4: 1.13 0.00 0.22 0.00 0.03 0.00 0.61 0.00 0.00 0.57 0.57
-7.2: 2.50 0.00 0.08 0.00 0.03 0.00 1.99 0.00 0.00 1.25 1.25
-7.0: 2.60 0.00 0.04 0.00 0.02 0.00 2.16 0.00 0.00 1.29 1.31
-6.8: 0.24 0.00 0.00 0.00 0.00 0.00 0.21 0.00 0.00 0.12 0.12
-6.4: 0.03 0.00 0.00 0.00 0.00 0.00 0.00 0.00 0.02 0.01 0.01
-6.2: 0.21 0.00 0.00 0.00 0.01 0.00 0.00 0.00 0.15 0.10 0.10
-6.0: 0.35 0.00 0.00 0.00 0.01 0.00 0.00 0.00 0.29 0.17 0.17
-5.8: 0.61 0.00 0.00 0.00 0.01 0.00 0.00 0.00 0.52 0.30 0.30
-5.6: 0.06 0.00 0.00 0.00 0.00 0.00 0.00 0.00 0.05 0.03 0.03
-4.6: 0.02 0.00 0.00 0.00 0.01 0.00 0.00 0.00 0.00 0.01 0.01
-4.4: 0.19 0.00 0.00 0.00 0.05 0.00 0.00 0.00 0.00 0.10 0.10
-4.2: 0.04 0.00 0.00 0.00 0.01 0.00 0.00 0.00 0.00 0.02 0.02
-4.0: 0.04 0.00 0.00 0.00 0.02 0.00 0.00 0.00 0.00 0.04 0.00
-3.8: 0.16 0.00 0.00 0.00 0.06 0.01 0.00 0.00 0.00 0.16 0.00
-3.6: 0.16 0.00 0.00 0.00 0.06 0.01 0.00 0.00 0.00 0.06 0.10
-3.4: 0.43 0.00 0.00 0.01 0.15 0.08 0.00 0.00 0.00 0.27 0.16
-3.2: 0.79 0.00 0.00 0.02 0.29 0.14 0.01 0.00 0.00 0.54 0.25
-3.0: 0.87 0.00 0.00 0.03 0.35 0.08 0.01 0.00 0.00 0.48 0.39
-2.8: 0.87 0.00 0.00 0.02 0.36 0.09 0.01 0.00 0.00 0.50 0.37
-2.6: 0.96 0.00 0.00 0.02 0.41 0.09 0.01 0.00 0.00 0.51 0.46
-2.4: 1.11 0.00 0.00 0.02 0.52 0.07 0.01 0.00 0.00 0.56 0.56
-2.2: 1.01 0.00 0.00 0.01 0.49 0.06 0.01 0.00 0.00 0.47 0.54
-2.0: 1.28 0.01 0.00 0.01 0.64 0.08 0.01 0.00 0.00 0.62 0.66
-1.8: 1.58 0.01 0.00 0.01 0.83 0.07 0.02 0.00 0.00 0.76 0.82
-1.6: 1.92 0.01 0.00 0.00 1.05 0.06 0.03 0.01 0.00 0.96 0.97
-1.4: 2.35 0.01 0.00 0.00 1.31 0.05 0.04 0.01 0.01 1.18 1.17
-1.2: 2.03 0.00 0.00 0.00 1.16 0.05 0.03 0.01 0.01 1.03 1.00
-1.0: 1.46 0.00 0.00 0.00 0.85 0.03 0.02 0.00 0.01 0.75 0.71
-0.8: 0.70 0.00 0.01 0.00 0.41 0.01 0.01 0.00 0.02 0.36 0.35
-0.6: 0.46 0.00 0.06 0.00 0.25 0.01 0.00 0.00 0.01 0.24 0.22
-0.4: 0.44 0.00 0.04 0.00 0.22 0.05 0.00 0.00 0.00 0.29 0.15
-0.2: 0.23 0.00 0.00 0.00 0.09 0.08 0.00 0.00 0.00 0.22 0.01
0.0: 0.13 0.00 0.00 0.00 0.05 0.05 0.00 0.00 0.00 0.13 0.00
0.2: 0.01 0.00 0.00 0.00 0.00 0.00 0.00 0.00 0.00 0.01 0.00
2.2: 0.08 0.00 0.00 0.00 0.02 0.00 0.00 0.00 0.00 0.04 0.04
2.4: 0.16 0.00 0.00 0.00 0.05 0.00 0.00 0.00 0.00 0.08 0.08
2.6: 0.02 0.00 0.00 0.00 0.01 0.00 0.00 0.00 0.00 0.01 0.01
3.2: 0.08 0.00 0.00 0.02 0.01 0.01 0.00 0.00 0.00 0.03 0.05
3.4: 0.32 0.00 0.00 0.03 0.01 0.16 0.00 0.00 0.00 0.05 0.27
3.6: 0.57 0.00 0.00 0.03 0.03 0.35 0.00 0.00 0.00 0.05 0.52
3.8: 0.28 0.00 0.00 0.06 0.03 0.07 0.00 0.00 0.00 0.12 0.17
4.0: 0.32 0.00 0.00 0.04 0.03 0.14 0.00 0.00 0.00 0.07 0.25
4.2: 0.66 0.00 0.00 0.11 0.07 0.18 0.00 0.01 0.00 0.24 0.42
4.4: 0.70 0.00 0.00 0.19 0.09 0.04 0.00 0.01 0.00 0.31 0.38
4.6: 0.52 0.00 0.00 0.15 0.07 0.01 0.00 0.01 0.00 0.26 0.26
4.8: 0.24 0.01 0.00 0.04 0.03 0.00 0.00 0.00 0.00 0.17 0.07
5.0: 0.14 0.01 0.00 0.01 0.01 0.00 0.00 0.01 0.00 0.09 0.05
5.2: 0.15 0.02 0.00 0.00 0.01 0.00 0.00 0.01 0.00 0.06 0.09
5.4: 0.36 0.07 0.00 0.00 0.02 0.00 0.00 0.03 0.00 0.17 0.18
5.6: 0.71 0.17 0.00 0.01 0.03 0.00 0.00 0.04 0.00 0.37 0.35
5.8: 0.69 0.14 0.00 0.01 0.03 0.00 0.00 0.04 0.00 0.35 0.34
6.0: 0.58 0.05 0.00 0.00 0.03 0.00 0.01 0.06 0.00 0.29 0.29
6.2: 0.72 0.04 0.00 0.01 0.03 0.00 0.01 0.08 0.00 0.36 0.36
6.4: 0.79 0.04 0.00 0.01 0.03 0.00 0.01 0.10 0.00 0.38 0.40
6.6: 0.91 0.04 0.00 0.01 0.04 0.00 0.01 0.13 0.00 0.46 0.46
6.8: 0.99 0.05 0.00 0.01 0.05 0.00 0.01 0.14 0.00 0.50 0.49

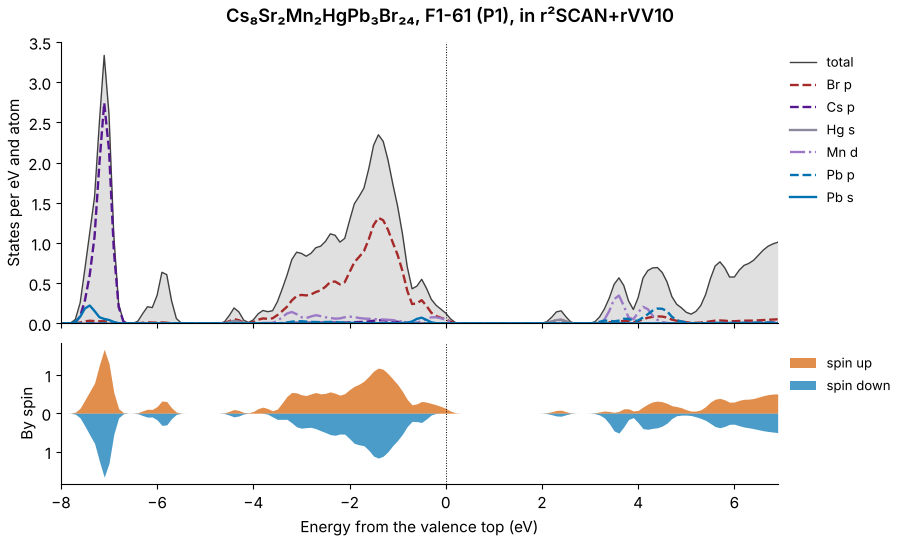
Density of states of F1-61, smeared by 0.1 eV. The gap on the k-mesh is 2.25 eV. The valence top has most weight on Br p, and the conduction bottom on Hg s. No bands along a path were calculated for this cell of 40 atoms.

F1-91, an ordering of polymorph F3, has 40 atoms in the cell that was calculated.
Its relaxation, from the learned potential's structure, with the volume in Å³/atom, the pressure in GPa, the largest force in eV/Å and the energy in meV/atom above the last step's:
34.922 +0.82 1.112 +41.63
35.625 +0.42 1.103 +41.80
35.038 +0.65 0.817 +20.20
35.177 +0.55 0.583 +10.05
35.378 +0.47 0.654 +4.39
35.609 +0.11 0.976 +3.83
35.699 -0.09 0.745 +2.57
35.778 -0.09 0.825 +2.12
35.686 -0.01 0.199 +0.93
35.663 +0.06 0.388 +1.09
35.674 +0.01 0.138 +0.36
35.699 +0.06 0.227 +0.73
35.711 -0.01 0.095 +0.12
35.692 0.00 0.067 +0.09
35.689 +0.03 0.062 +0.01
35.700 +0.01 0.037 0.00
Relaxed:
P1; a 8.910, b 10.751, c 16.380, α 91.4, β 90.0, γ 114.4
Cs 0.668 0.080 0.320
Cs 0.335 0.919 0.680
Cs 0.914 0.577 0.164
Cs 0.090 0.428 0.831
Cs 0.164 0.080 0.320
Cs 0.837 0.922 0.681
Cs 0.414 0.577 0.164
Cs 0.590 0.429 0.831
Sr 0.295 0.339 0.562
Sr 0.796 0.339 0.562
Mn 0.046 0.832 0.950
Mn 0.527 0.829 0.950
Hg 0.957 0.161 0.045
Pb 0.212 0.674 0.438
Pb 0.709 0.666 0.435
Pb 0.456 0.161 0.058
Br 0.890 0.019 0.907
Br 0.102 0.955 0.095
Br 0.146 0.539 0.614
Br 0.867 0.464 0.388
Br 0.013 0.275 0.190
Br 0.983 0.722 0.807
Br 0.275 0.798 0.281
Br 0.726 0.203 0.720
Br 0.957 0.163 0.494
Br 0.042 0.846 0.502
Br 0.213 0.677 0.000
Br 0.792 0.331 0.993
Br 0.374 0.998 0.899
Br 0.606 0.954 0.094
Br 0.645 0.539 0.613
Br 0.348 0.464 0.388
Br 0.527 0.304 0.219
Br 0.491 0.723 0.807
Br 0.774 0.796 0.281
Br 0.228 0.203 0.719
Br 0.458 0.164 0.492
Br 0.555 0.846 0.502
Br 0.718 0.684 0.999
Br 0.293 0.333 0.994
Cs has 8 or 9 Br at 3.57–4.22 Å; Sr has 6 Br at 2.94–3.12 Å; Mn has 5 or 6 Br at 2.54–2.97 Å; Hg has 4 Br at 2.59–2.93 Å; Pb has 6 Br at 2.86–3.20 Å.
By those neighbours, the Cs polyhedra share corners, edges and faces with one another and form a three-dimensional network; the Sr polyhedra share edges with one another and form chains; the Mn polyhedra share corners and edges with one another and form chains; no two Hg share an anion; the Pb polyhedra share edges with one another and form isolated groups and chains. All the bonds between cations and anions together form a three-dimensional network.

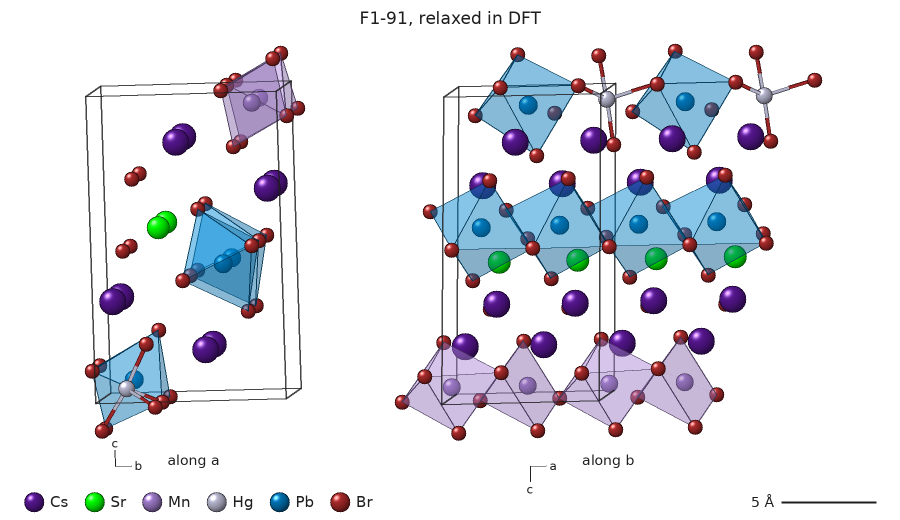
F1-91, relaxed in DFT, seen along a (left) and along b (right), with its conventional cell outlined. Polyhedra are drawn round Mn and Pb, and the bonds of Cs and Sr are left out.

Volume 35.70 Å³/atom. Energy +5.2 meV/atom above DFT's lowest, where the learned potential had +4.5 above its own lowest of these.
On the final k-mesh, 3×3×2, the largest force is 0.036 eV/Å.
The gap is 2.35 eV, and the smallest direct one 2.39 eV.
The valence top lies at k = (0.000, 0.000, 0.000) in the calculated cell's axes in the up spin, and is, by the weights at the k-mesh's own edge, 52% Br p and 47% Mn d. Its inverse masses along x, y and z are 0.28, 0.25 and 0.05 per electron mass.
The conduction bottom lies at k = (0.000, 0.000, 0.000) in the calculated cell's axes in the down spin, and is, by the weights at the k-mesh's own edge, 42% Br p, 41% Hg s, 5% Br s and 4% Mn d. Its inverse masses along x, y and z are 0.54, 0.17 and 0.02 per electron mass.
The net moment's size is 10.00 μB for the 40 atoms, with Br 0.00 to 0.05 and Mn 4.38 in the atoms' spheres.
The relaxation and the bands in r²SCAN+rVV10 took 14975 s on 60 CPU cores (AMD EPYC).
The density of states per eV and atom, smeared by 0.1 eV, against the energy in eV from the valence top. An orbital's share counts only what lies in the atoms' spheres. Energies with no states are left out. Columns: total, Pb s, Pb p, Sr d, Br p, Mn d, Cs p, Cs d, Hg d, up, down.
-7.8: 0.12 0.05 0.00 0.00 0.01 0.00 0.03 0.00 0.00 0.06 0.06
-7.6: 0.64 0.14 0.00 0.00 0.02 0.00 0.32 0.00 0.00 0.32 0.32
-7.4: 1.85 0.14 0.00 0.00 0.03 0.00 1.33 0.00 0.00 0.93 0.92
-7.2: 2.91 0.07 0.00 0.00 0.03 0.00 2.36 0.00 0.00 1.46 1.46
-7.0: 1.15 0.03 0.00 0.00 0.01 0.00 0.95 0.00 0.00 0.57 0.58
-6.8: 0.08 0.00 0.00 0.00 0.00 0.00 0.07 0.00 0.00 0.04 0.04
-6.6: 0.12 0.00 0.00 0.00 0.01 0.00 0.00 0.00 0.08 0.06 0.06
-6.4: 0.13 0.00 0.00 0.00 0.01 0.00 0.00 0.00 0.09 0.06 0.06
-6.2: 0.17 0.00 0.00 0.00 0.00 0.00 0.00 0.00 0.14 0.09 0.08
-6.0: 0.61 0.00 0.00 0.00 0.01 0.00 0.00 0.00 0.51 0.30 0.30
-5.8: 0.22 0.00 0.00 0.00 0.00 0.00 0.00 0.00 0.19 0.11 0.11
-5.6: 0.01 0.00 0.00 0.00 0.00 0.00 0.00 0.00 0.01 0.00 0.00
-4.6: 0.06 0.00 0.00 0.00 0.02 0.00 0.00 0.00 0.00 0.04 0.02
-4.4: 0.18 0.00 0.00 0.00 0.05 0.00 0.00 0.00 0.01 0.08 0.10
-4.2: 0.01 0.00 0.00 0.00 0.00 0.00 0.00 0.00 0.00 0.00 0.01
-4.0: 0.04 0.00 0.00 0.00 0.01 0.00 0.00 0.00 0.00 0.04 0.00
-3.8: 0.17 0.00 0.00 0.00 0.06 0.02 0.00 0.00 0.00 0.17 0.00
-3.6: 0.14 0.00 0.00 0.00 0.05 0.02 0.00 0.00 0.00 0.08 0.06
-3.4: 0.65 0.00 0.01 0.00 0.23 0.12 0.00 0.00 0.00 0.42 0.24
-3.2: 0.89 0.00 0.03 0.00 0.35 0.09 0.01 0.00 0.00 0.54 0.35
-3.0: 0.96 0.00 0.03 0.00 0.39 0.08 0.01 0.00 0.00 0.51 0.45
-2.8: 0.92 0.00 0.02 0.00 0.38 0.10 0.01 0.00 0.00 0.50 0.42
-2.6: 0.87 0.00 0.02 0.00 0.38 0.08 0.01 0.00 0.00 0.46 0.42
-2.4: 1.23 0.00 0.01 0.01 0.56 0.12 0.01 0.00 0.00 0.64 0.59
-2.2: 1.57 0.00 0.01 0.01 0.76 0.12 0.02 0.00 0.00 0.85 0.72
-2.0: 1.52 0.00 0.01 0.01 0.79 0.06 0.02 0.00 0.00 0.73 0.79
-1.8: 1.67 0.00 0.01 0.01 0.92 0.03 0.02 0.00 0.01 0.78 0.89
-1.6: 1.99 0.00 0.00 0.01 1.11 0.03 0.03 0.01 0.01 0.95 1.05
-1.4: 2.13 0.00 0.00 0.01 1.21 0.04 0.04 0.01 0.01 1.07 1.06
-1.2: 1.56 0.00 0.00 0.00 0.89 0.04 0.02 0.01 0.01 0.79 0.77
-1.0: 0.98 0.01 0.00 0.00 0.57 0.03 0.01 0.00 0.01 0.53 0.46
-0.8: 0.73 0.04 0.00 0.00 0.41 0.02 0.00 0.00 0.02 0.37 0.36
-0.6: 0.40 0.03 0.00 0.00 0.21 0.04 0.00 0.00 0.01 0.27 0.13
-0.4: 0.28 0.03 0.00 0.00 0.14 0.03 0.00 0.00 0.00 0.17 0.10
-0.2: 0.16 0.01 0.00 0.00 0.07 0.05 0.00 0.00 0.00 0.15 0.01
0.0: 0.12 0.00 0.00 0.00 0.05 0.04 0.00 0.00 0.00 0.12 0.00
0.2: 0.01 0.00 0.00 0.00 0.00 0.00 0.00 0.00 0.00 0.01 0.00
2.2: 0.02 0.00 0.00 0.00 0.01 0.00 0.00 0.00 0.00 0.01 0.01
2.4: 0.17 0.00 0.00 0.00 0.05 0.00 0.00 0.00 0.00 0.08 0.09
2.6: 0.06 0.00 0.00 0.00 0.02 0.00 0.00 0.00 0.00 0.04 0.02
3.0: 0.07 0.00 0.02 0.00 0.00 0.01 0.00 0.00 0.00 0.03 0.04
3.2: 0.12 0.00 0.01 0.00 0.00 0.07 0.00 0.00 0.00 0.01 0.11
3.4: 0.38 0.00 0.01 0.00 0.01 0.27 0.00 0.00 0.00 0.01 0.37
3.6: 0.46 0.00 0.05 0.00 0.03 0.23 0.00 0.00 0.00 0.08 0.38
3.8: 0.30 0.00 0.03 0.00 0.02 0.14 0.00 0.00 0.00 0.06 0.24
4.0: 0.70 0.00 0.14 0.00 0.08 0.13 0.00 0.01 0.00 0.28 0.42
4.2: 0.67 0.00 0.16 0.00 0.08 0.09 0.00 0.01 0.00 0.29 0.38
4.4: 0.50 0.00 0.14 0.01 0.07 0.01 0.00 0.01 0.00 0.26 0.24
4.6: 0.41 0.00 0.09 0.01 0.05 0.01 0.00 0.01 0.00 0.22 0.19
4.8: 0.17 0.00 0.03 0.01 0.02 0.00 0.00 0.00 0.00 0.10 0.07
5.0: 0.29 0.00 0.00 0.05 0.02 0.00 0.00 0.01 0.00 0.18 0.11
5.2: 0.35 0.00 0.00 0.07 0.02 0.00 0.00 0.02 0.00 0.17 0.18
5.4: 0.42 0.00 0.01 0.08 0.02 0.00 0.00 0.02 0.00 0.23 0.19
5.6: 0.39 0.00 0.00 0.06 0.02 0.00 0.00 0.04 0.00 0.19 0.20
5.8: 0.64 0.00 0.01 0.09 0.03 0.00 0.00 0.06 0.00 0.33 0.31
6.0: 0.80 0.00 0.01 0.07 0.04 0.00 0.01 0.08 0.00 0.38 0.42
6.2: 0.91 0.00 0.01 0.07 0.04 0.00 0.01 0.10 0.00 0.44 0.47
6.4: 0.87 0.00 0.01 0.04 0.04 0.00 0.01 0.11 0.00 0.44 0.43
6.6: 0.99 0.00 0.01 0.05 0.05 0.00 0.01 0.14 0.00 0.49 0.49
6.8: 0.93 0.00 0.01 0.05 0.05 0.00 0.01 0.13 0.00 0.45 0.48

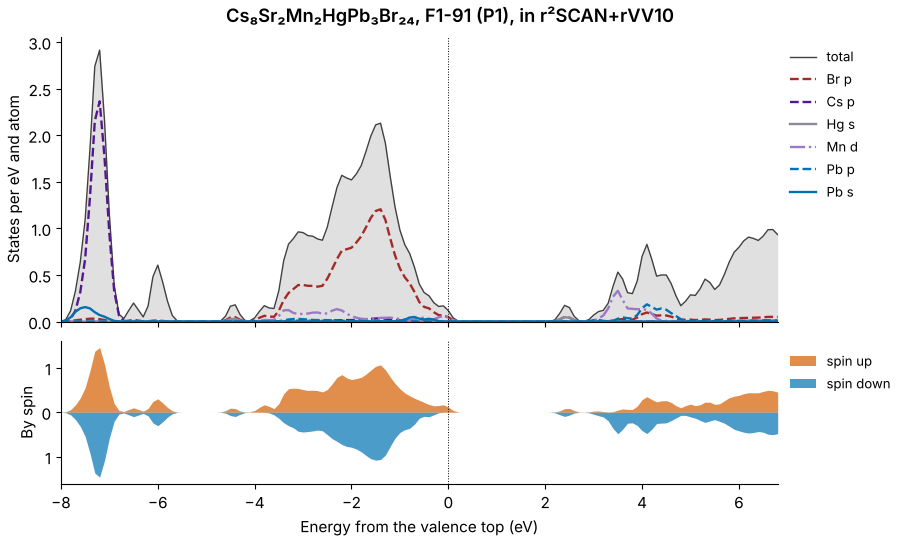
Density of states of F1-91, smeared by 0.1 eV. The gap on the k-mesh is 2.35 eV. The valence top has most weight on Br p, and the conduction bottom on Br p. No bands along a path were calculated for this cell of 40 atoms.

F1-SQS, a special quasirandom structure of polymorph F3, has 40 atoms in the cell that was calculated.
Its relaxation, from the learned potential's structure, with the volume in Å³/atom, the pressure in GPa, the largest force in eV/Å and the energy in meV/atom above the last step's:
34.906 +0.48 0.263 +1.35
35.608 +0.13 0.250 +0.84
35.483 +0.01 0.051 +0.03
35.398 +0.04 0.029 0.00
Relaxed:
P1; a 8.896, b 10.622, c 16.485, α 89.4, β 89.9, γ 65.4
Cs 0.584 0.081 0.332
Cs 0.413 0.920 0.670
Cs 0.340 0.578 0.174
Cs 0.659 0.419 0.822
Cs 0.081 0.090 0.335
Cs 0.920 0.917 0.670
Cs 0.830 0.585 0.172
Cs 0.175 0.416 0.824
Sr 0.803 0.155 0.059
Sr 0.709 0.830 0.934
Mn 0.213 0.827 0.941
Mn 0.458 0.337 0.555
Hg 0.537 0.664 0.445
Pb 0.955 0.348 0.562
Pb 0.046 0.662 0.437
Pb 0.289 0.166 0.058
Br 0.890 0.017 0.893
Br 0.155 0.949 0.096
Br 0.578 0.535 0.596
Br 0.406 0.460 0.403
Br 0.729 0.295 0.216
Br 0.266 0.717 0.801
Br 0.476 0.788 0.300
Br 0.523 0.214 0.696
Br 0.772 0.177 0.503
Br 0.206 0.844 0.501
Br 0.520 0.667 0.997
Br 0.464 0.330 0.992
Br 0.343 0.016 0.892
Br 0.642 0.959 0.106
Br 0.152 0.521 0.608
Br 0.875 0.475 0.388
Br 0.225 0.299 0.215
Br 0.780 0.691 0.776
Br 0.977 0.805 0.282
Br 0.023 0.203 0.715
Br 0.302 0.181 0.501
Br 0.705 0.826 0.505
Br 0.062 0.670 0.999
Br 0.950 0.349 0.995
Cs has 9 Br at 3.55–4.19 Å; Sr has 6 Br at 2.93–3.10 Å; Mn has 6 Br at 2.56–2.85 Å; Hg has 6 Br at 2.65–2.99 Å; Pb has 6 Br at 2.86–3.15 Å.
By those neighbours, the Cs polyhedra share corners, edges and faces with one another and form a three-dimensional network; the Sr polyhedra share edges with one another and form isolated groups; no two Mn share an anion; no two Hg share an anion; the Pb polyhedra share edges with one another and form isolated groups. All the bonds between cations and anions together form a three-dimensional network.

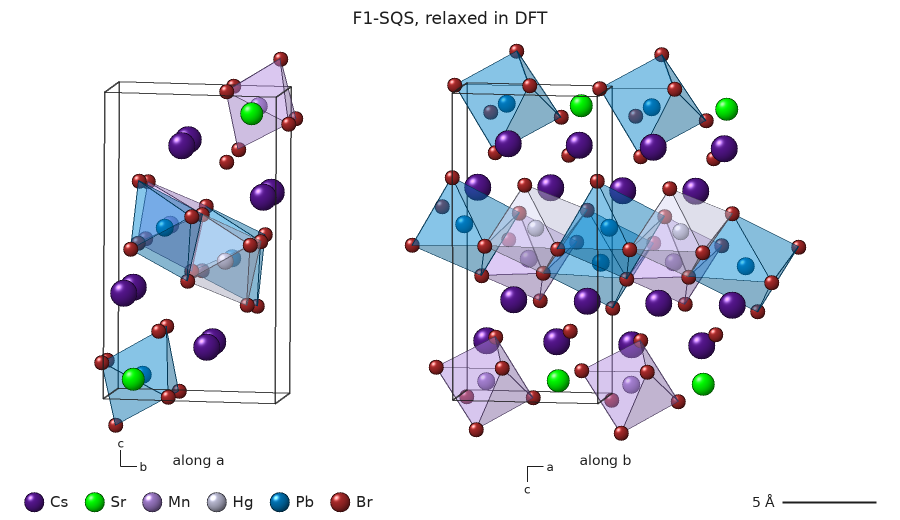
F1-SQS, relaxed in DFT, seen along a (left) and along b (right), with its conventional cell outlined. Polyhedra are drawn round Mn, Hg and Pb, and the bonds of Cs and Sr are left out.

Volume 35.40 Å³/atom. Energy +1.7 meV/atom above DFT's lowest, where the learned potential had +2.3 above its own lowest of these.
On the final k-mesh, 3×3×2, the largest force is 0.029 eV/Å.
The gap is 2.32 eV, and the smallest direct one 2.35 eV.
The valence top lies at k = (0.000, 0.000, 0.500) in the calculated cell's axes in the up spin, and is, by the weights at the k-mesh's own edge, 51% Br p and 46% Mn d. Its inverse masses along x, y and z are 0.01, 0.12 and 0.06 per electron mass.
The conduction bottom lies at k = (0.000, 0.000, 0.000) in the calculated cell's axes in the down spin, and is, by the weights at the k-mesh's own edge, 44% Hg s, 42% Br p and 4% Br s. Its inverse masses along x, y and z are 0.60, 0.15 and 0.08 per electron mass.
The net moment's size is 10.00 μB for the 40 atoms, with Mn 4.38 in the atoms' spheres.
The relaxation and the bands in r²SCAN+rVV10 took 96.15 CPU core-hours.
The density of states per eV and atom, smeared by 0.1 eV, against the energy in eV from the valence top. An orbital's share counts only what lies in the atoms' spheres. Energies with no states are left out. Columns: total, Mn d, Br p, Sr d, Cs p, Cs d, Hg s, Hg d, Pb s, Pb p, up, down.
-7.6: 0.10 0.00 0.00 0.00 0.05 0.00 0.00 0.00 0.03 0.00 0.05 0.05
-7.4: 1.01 0.00 0.03 0.00 0.50 0.00 0.00 0.00 0.22 0.00 0.51 0.50
-7.2: 2.19 0.00 0.03 0.00 1.66 0.00 0.00 0.00 0.12 0.00 1.10 1.09
-7.0: 2.97 0.00 0.02 0.00 2.45 0.00 0.00 0.00 0.06 0.00 1.48 1.49
-6.8: 0.47 0.00 0.00 0.00 0.40 0.00 0.00 0.00 0.01 0.00 0.23 0.24
-6.6: 0.01 0.00 0.00 0.00 0.01 0.00 0.00 0.00 0.00 0.00 0.00 0.00
-6.4: 0.01 0.00 0.00 0.00 0.00 0.00 0.00 0.01 0.00 0.00 0.01 0.01
-6.2: 0.19 0.00 0.01 0.00 0.00 0.00 0.00 0.14 0.00 0.00 0.10 0.10
-6.0: 0.29 0.00 0.01 0.00 0.00 0.00 0.00 0.23 0.00 0.00 0.14 0.14
-5.8: 0.64 0.00 0.01 0.00 0.00 0.00 0.00 0.54 0.00 0.00 0.32 0.32
-5.6: 0.12 0.00 0.00 0.00 0.00 0.00 0.00 0.10 0.00 0.00 0.06 0.06
-4.6: 0.01 0.00 0.00 0.00 0.00 0.00 0.00 0.00 0.00 0.00 0.01 0.01
-4.4: 0.19 0.00 0.05 0.00 0.00 0.00 0.03 0.00 0.00 0.00 0.10 0.09
-4.2: 0.05 0.00 0.01 0.00 0.00 0.00 0.01 0.00 0.00 0.00 0.02 0.03
-3.8: 0.11 0.00 0.04 0.00 0.00 0.00 0.00 0.00 0.00 0.00 0.11 0.00
-3.6: 0.17 0.00 0.07 0.00 0.00 0.00 0.00 0.00 0.00 0.00 0.14 0.03
-3.4: 0.31 0.03 0.12 0.00 0.00 0.00 0.00 0.00 0.00 0.00 0.12 0.19
-3.2: 0.82 0.18 0.28 0.00 0.01 0.00 0.00 0.00 0.00 0.02 0.63 0.18
-3.0: 0.98 0.11 0.39 0.00 0.01 0.00 0.00 0.00 0.00 0.03 0.55 0.43
-2.8: 0.90 0.07 0.38 0.00 0.01 0.00 0.00 0.00 0.00 0.02 0.48 0.42
-2.6: 0.95 0.07 0.42 0.00 0.01 0.00 0.00 0.00 0.00 0.02 0.48 0.46
-2.4: 1.03 0.06 0.47 0.00 0.01 0.00 0.00 0.00 0.00 0.02 0.52 0.51
-2.2: 1.03 0.07 0.49 0.00 0.01 0.00 0.00 0.00 0.00 0.01 0.50 0.54
-2.0: 1.34 0.08 0.67 0.01 0.01 0.00 0.00 0.00 0.00 0.01 0.63 0.71
-1.8: 1.62 0.08 0.84 0.01 0.02 0.00 0.00 0.00 0.00 0.01 0.81 0.81
-1.6: 1.76 0.06 0.95 0.01 0.02 0.01 0.00 0.00 0.00 0.01 0.87 0.89
-1.4: 2.24 0.05 1.25 0.01 0.04 0.01 0.00 0.01 0.00 0.00 1.10 1.14
-1.2: 2.06 0.05 1.17 0.00 0.04 0.01 0.00 0.01 0.00 0.00 1.05 1.01
-1.0: 1.52 0.04 0.89 0.00 0.02 0.00 0.00 0.01 0.00 0.00 0.78 0.75
-0.8: 0.83 0.02 0.48 0.00 0.01 0.00 0.00 0.02 0.01 0.00 0.44 0.39
-0.6: 0.42 0.01 0.23 0.00 0.00 0.00 0.00 0.01 0.04 0.00 0.21 0.21
-0.4: 0.43 0.04 0.22 0.00 0.00 0.00 0.00 0.00 0.05 0.00 0.26 0.18
-0.2: 0.29 0.08 0.13 0.00 0.00 0.00 0.00 0.00 0.01 0.00 0.26 0.03
0.0: 0.18 0.07 0.07 0.00 0.00 0.00 0.00 0.00 0.00 0.00 0.18 0.00
0.2: 0.01 0.01 0.01 0.00 0.00 0.00 0.00 0.00 0.00 0.00 0.01 0.00
2.2: 0.03 0.00 0.01 0.00 0.00 0.00 0.01 0.00 0.00 0.00 0.01 0.02
2.4: 0.18 0.00 0.05 0.00 0.00 0.00 0.05 0.00 0.00 0.00 0.09 0.09
2.6: 0.03 0.00 0.01 0.00 0.00 0.00 0.01 0.00 0.00 0.00 0.02 0.01
3.2: 0.01 0.00 0.00 0.00 0.00 0.00 0.00 0.00 0.00 0.00 0.00 0.01
3.4: 0.18 0.07 0.01 0.00 0.00 0.00 0.00 0.00 0.00 0.02 0.03 0.14
3.6: 0.62 0.38 0.03 0.00 0.00 0.00 0.00 0.00 0.00 0.04 0.04 0.58
3.8: 0.35 0.13 0.03 0.00 0.00 0.00 0.00 0.00 0.00 0.05 0.12 0.24
4.0: 0.44 0.11 0.04 0.00 0.00 0.00 0.00 0.00 0.00 0.08 0.15 0.29
4.2: 0.65 0.15 0.07 0.00 0.00 0.00 0.00 0.00 0.00 0.12 0.26 0.39
4.4: 0.63 0.08 0.08 0.00 0.00 0.01 0.00 0.00 0.00 0.15 0.26 0.37
4.6: 0.37 0.01 0.05 0.00 0.00 0.00 0.00 0.00 0.00 0.10 0.19 0.18
4.8: 0.38 0.00 0.05 0.01 0.00 0.01 0.00 0.00 0.00 0.09 0.21 0.17
5.0: 0.22 0.00 0.02 0.02 0.00 0.01 0.00 0.00 0.00 0.02 0.13 0.09
5.2: 0.37 0.00 0.02 0.09 0.00 0.01 0.00 0.00 0.00 0.01 0.18 0.18
5.4: 0.35 0.00 0.02 0.08 0.00 0.02 0.00 0.00 0.00 0.00 0.16 0.18
5.6: 0.36 0.00 0.02 0.07 0.00 0.02 0.00 0.00 0.00 0.00 0.19 0.17
5.8: 0.52 0.00 0.02 0.08 0.00 0.05 0.00 0.00 0.00 0.00 0.27 0.26
6.0: 0.65 0.00 0.03 0.07 0.01 0.07 0.00 0.00 0.00 0.01 0.33 0.32

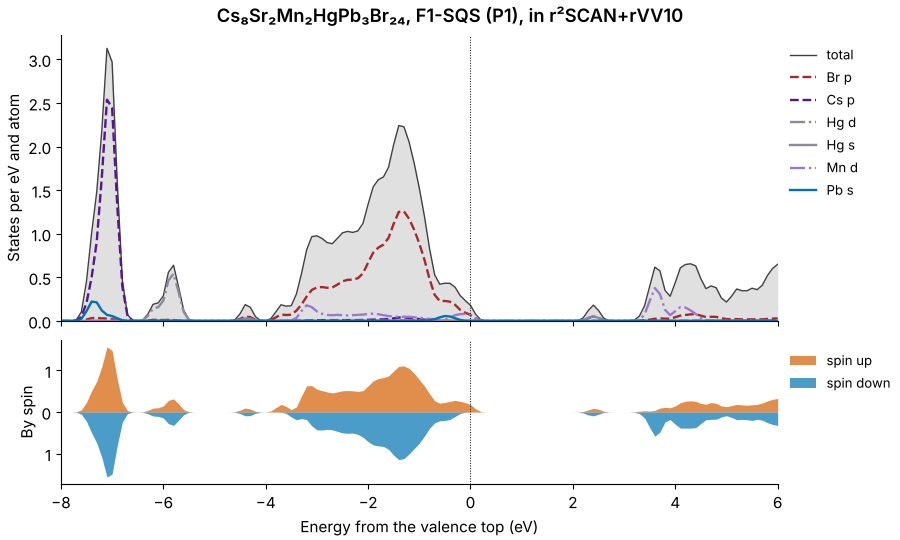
Density of states of F1-SQS, smeared by 0.1 eV. The gap on the k-mesh is 2.32 eV. The valence top has most weight on Br p, and the conduction bottom on Hg s. No bands along a path were calculated for this cell of 40 atoms.

F2-1, one ordering of polymorph F2, has 40 atoms in the cell that was calculated.
Its relaxation, from the learned potential's structure, with the volume in Å³/atom, the pressure in GPa, the largest force in eV/Å and the energy in meV/atom above the last step's:
36.167 +0.42 0.387 +1.34
36.895 -0.05 0.369 +1.00
36.642 +0.03 0.054 +0.02
36.623 +0.03 0.015 0.00
Relaxed:
P-1; a 7.994, b 13.966, c 13.980, α 69.8, β 90.0, γ 90.0
Cs 2i 0.997 0.863 0.361
Cs 2i 0.999 0.640 0.137
Cs 2i 0.501 0.616 0.614
Cs 2i 0.500 0.110 0.109
Sr 1e 0.500 0.500 0.000
Sr 1f 0.500 0.000 0.500
Mn 2i 0.500 0.753 0.247
Hg 1a 0.000 0.000 0.000
Pb 2i 0.000 0.754 0.754
Pb 1g 0.000 0.500 0.500
Br 2i 0.736 0.130 0.868
Br 2i 0.001 0.886 0.888
Br 2i 0.740 0.867 0.133
Br 2i 0.830 0.915 0.587
Br 2i 0.000 0.630 0.626
Br 2i 0.671 0.668 0.837
Br 2i 0.498 0.632 0.133
Br 2i 0.261 0.632 0.367
Br 2i 0.169 0.585 0.914
Br 2i 0.733 0.629 0.369
Br 2i 0.671 0.162 0.331
Br 2i 0.501 0.136 0.630
Cs has 10 Br at 3.70–4.07 Å; Sr has 6 Br at 2.97–3.05 Å; Mn has 6 Br at 2.64–2.71 Å; Hg has 6 Br at 2.59–2.97 Å; Pb has 6 Br at 2.89–3.04 Å.
By those neighbours, the Cs polyhedra share corners, edges and faces with one another and form a three-dimensional network; no two Sr share an anion; no two Mn share an anion; no two Hg share an anion; the Pb polyhedra share corners with one another and form isolated groups. All the bonds between cations and anions together form a three-dimensional network.

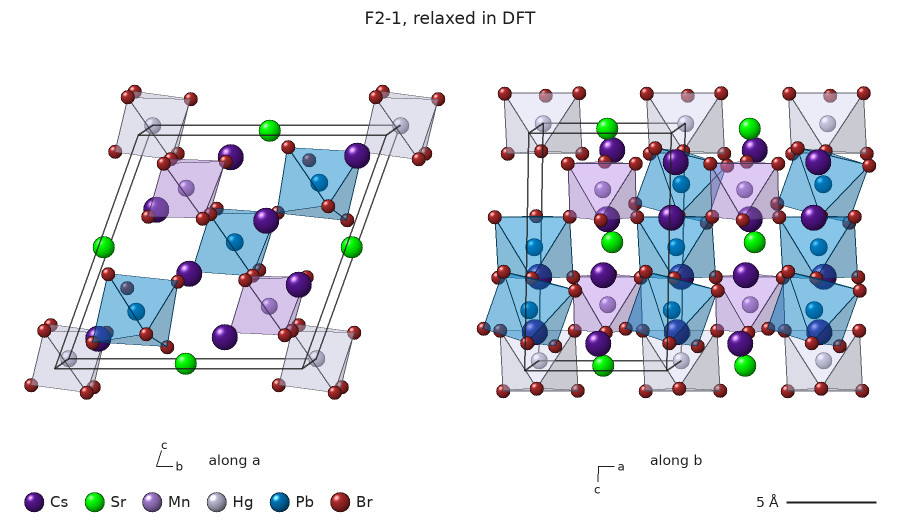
F2-1, relaxed in DFT, seen along a (left) and along b (right), with its conventional cell outlined. Polyhedra are drawn round Mn, Hg and Pb, and the bonds of Cs and Sr are left out.

Volume 36.62 Å³/atom. Energy +2.5 meV/atom above DFT's lowest, where the learned potential had +5.8 above its own lowest of these.
On the final k-mesh, 3×2×2, the largest force is 0.035 eV/Å.
The gap is 1.52 eV, and the smallest direct one 1.78 eV.
The valence top lies at k = (0.333, 0.000, 0.000) in the calculated cell's axes in the up spin, and is, by the weights at the k-mesh's own edge, 55% Br p, 25% Mn d, 15% Pb s and 3% Hg d. Its inverse masses along x, y and z are 1.42, 1.73 and 0.99 per electron mass.
The conduction bottom lies at k = (0.000, 0.500, 0.000) in the calculated cell's axes in the down spin, and is, by the weights at the k-mesh's own edge, 35% Hg s, 29% Br p, 15% Pb p, 7% Br s and 4% Br d. Its inverse masses along x, y and z are 0.55, 2.97 and 2.18 per electron mass.
The net moment's size is 10.00 μB for the 40 atoms, with Mn 4.35 in the atoms' spheres.
The relaxation and the bands in r²SCAN+rVV10 took 97.13 CPU core-hours.
The bands nearest the valence top, in eV from it, for the up spin:
Γ: -1.10 -1.09 -0.70 -0.70 -0.68 -0.50 -0.50 -0.14 1.64 3.04 3.18 3.82 3.98 4.11 4.24 4.34
X: -1.12 -1.12 -0.80 -0.66 -0.50 -0.46 -0.41 -0.33 1.53 3.18 3.59 3.96 4.08 4.14 4.17 4.18
Y: -1.18 -1.16 -1.09 -0.75 -0.73 -0.72 -0.29 0.10 2.06 3.11 3.19 3.94 4.11 4.34 4.45 4.46
Z: -1.13 -1.12 -0.80 -0.66 -0.51 -0.46 -0.41 -0.33 1.53 3.18 3.59 3.96 4.09 4.14 4.17 4.17
R_2: -1.13 -1.12 -0.79 -0.71 -0.68 -0.51 -0.50 -0.20 2.11 3.13 3.29 3.98 4.12 4.14 4.39 4.58
T_2: -1.17 -1.16 -1.02 -0.79 -0.49 -0.46 -0.46 -0.09 1.86 3.36 3.67 4.11 4.14 4.21 4.25 4.26
U_2: -1.10 -1.10 -0.87 -0.72 -0.71 -0.71 -0.14 -0.14 1.73 3.10 3.10 3.87 4.02 4.13 4.36 4.38
V_2: -1.17 -1.16 -1.02 -0.79 -0.49 -0.47 -0.46 -0.09 1.86 3.36 3.67 4.12 4.15 4.19 4.25 4.27
0.2 of the way from Γ to X: -1.10 -1.09 -0.72 -0.69 -0.67 -0.52 -0.46 -0.16 1.63 3.08 3.18 3.83 3.99 4.11 4.24 4.36
0.4 of the way from Γ to X: -1.11 -1.10 -0.76 -0.67 -0.65 -0.52 -0.41 -0.20 1.60 3.15 3.22 3.87 4.02 4.12 4.22 4.39
0.6 of the way from Γ to X: -1.12 -1.11 -0.79 -0.66 -0.60 -0.51 -0.36 -0.26 1.56 3.17 3.35 3.91 4.05 4.14 4.20 4.37
0.8 of the way from Γ to X: -1.13 -1.12 -0.80 -0.66 -0.52 -0.51 -0.34 -0.33 1.54 3.18 3.51 3.94 4.10 4.14 4.17 4.22
0.2 of the way from Y to Γ: -1.17 -1.16 -1.05 -0.79 -0.67 -0.66 -0.30 0.06 2.01 3.11 3.25 3.94 4.11 4.22 4.41 4.42
0.4 of the way from Y to Γ: -1.15 -1.14 -0.95 -0.83 -0.60 -0.53 -0.34 -0.04 1.90 3.09 3.40 3.77 4.10 4.17 4.28 4.33
0.6 of the way from Y to Γ: -1.13 -1.12 -0.85 -0.82 -0.56 -0.42 -0.34 -0.21 1.77 3.07 3.48 3.59 4.14 4.19 4.21 4.22
0.8 of the way from Y to Γ: -1.11 -1.10 -0.86 -0.72 -0.55 -0.47 -0.42 -0.20 1.68 3.05 3.26 3.76 4.03 4.14 4.23 4.29
0.2 of the way from Γ to Z: -1.10 -1.10 -0.72 -0.69 -0.67 -0.52 -0.46 -0.16 1.63 3.08 3.18 3.83 3.99 4.11 4.24 4.36
0.4 of the way from Γ to Z: -1.11 -1.10 -0.76 -0.67 -0.65 -0.52 -0.41 -0.20 1.60 3.16 3.21 3.87 4.02 4.12 4.22 4.39
0.6 of the way from Γ to Z: -1.12 -1.11 -0.78 -0.66 -0.60 -0.52 -0.36 -0.26 1.56 3.18 3.35 3.91 4.05 4.14 4.20 4.37
0.8 of the way from Γ to Z: -1.13 -1.11 -0.80 -0.66 -0.52 -0.51 -0.34 -0.33 1.54 3.18 3.50 3.94 4.10 4.16 4.17 4.21
0.2 of the way from R_2 to Γ: -1.14 -1.13 -0.88 -0.67 -0.66 -0.50 -0.47 -0.20 2.00 3.28 3.33 3.99 4.04 4.13 4.36 4.46
0.4 of the way from R_2 to Γ: -1.15 -1.13 -0.94 -0.69 -0.54 -0.48 -0.47 -0.19 1.80 3.44 3.57 3.73 4.09 4.17 4.20 4.28
0.6 of the way from R_2 to Γ: -1.15 -1.12 -0.89 -0.72 -0.51 -0.48 -0.34 -0.25 1.66 3.45 3.48 3.64 4.13 4.19 4.22 4.23
0.8 of the way from R_2 to Γ: -1.11 -1.10 -0.86 -0.71 -0.55 -0.49 -0.41 -0.20 1.63 3.18 3.25 3.76 4.03 4.14 4.24 4.31
0.2 of the way from Γ to T_2: -1.11 -1.10 -0.84 -0.71 -0.56 -0.51 -0.39 -0.21 1.66 3.09 3.26 3.77 4.01 4.16 4.23 4.29
0.4 of the way from Γ to T_2: -1.14 -1.11 -0.86 -0.76 -0.59 -0.48 -0.37 -0.17 1.72 3.21 3.50 3.64 4.08 4.12 4.26 4.27
0.6 of the way from Γ to T_2: -1.16 -1.13 -0.90 -0.78 -0.69 -0.46 -0.42 -0.08 1.79 3.37 3.51 3.80 4.06 4.17 4.27 4.35
0.8 of the way from Γ to T_2: -1.16 -1.15 -0.98 -0.79 -0.60 -0.45 -0.44 -0.07 1.84 3.39 3.57 4.01 4.16 4.23 4.24 4.29
0.2 of the way from U_2 to Γ: -1.10 -1.10 -0.85 -0.71 -0.71 -0.70 -0.17 -0.14 1.67 3.11 3.24 3.87 4.02 4.12 4.35 4.39
0.4 of the way from U_2 to Γ: -1.10 -1.10 -0.81 -0.71 -0.70 -0.64 -0.26 -0.14 1.56 3.13 3.50 3.86 4.00 4.12 4.16 4.31
0.6 of the way from U_2 to Γ: -1.10 -1.10 -0.77 -0.71 -0.68 -0.57 -0.37 -0.14 1.53 3.15 3.46 3.84 3.99 4.11 4.21 4.27
0.8 of the way from U_2 to Γ: -1.10 -1.09 -0.73 -0.70 -0.67 -0.52 -0.46 -0.14 1.59 3.17 3.18 3.83 3.98 4.11 4.25 4.36
0.2 of the way from Γ to V_2: -1.11 -1.10 -0.84 -0.71 -0.56 -0.51 -0.39 -0.21 1.66 3.09 3.26 3.77 4.01 4.16 4.22 4.29
0.4 of the way from Γ to V_2: -1.14 -1.11 -0.86 -0.76 -0.59 -0.48 -0.37 -0.18 1.72 3.21 3.50 3.65 4.08 4.12 4.27 4.27
0.6 of the way from Γ to V_2: -1.17 -1.13 -0.90 -0.78 -0.69 -0.46 -0.42 -0.08 1.79 3.37 3.51 3.80 4.06 4.17 4.27 4.36
0.8 of the way from Γ to V_2: -1.16 -1.15 -0.98 -0.79 -0.60 -0.46 -0.44 -0.07 1.84 3.39 3.57 4.01 4.15 4.23 4.24 4.29
The bands nearest the valence top, in eV from it, for the down spin:
Γ: -1.17 -1.11 -1.11 -1.08 -1.07 -1.07 -0.68 -0.68 1.67 2.99 3.03 3.13 3.14 3.23 3.23 3.24
X: -1.17 -1.17 -1.15 -1.14 -1.12 -1.12 -0.71 -0.60 1.52 3.02 3.17 3.17 3.19 3.22 3.23 3.24
Y: -1.20 -1.18 -1.18 -1.16 -1.14 -1.10 -1.08 -0.55 1.79 3.03 3.07 3.19 3.23 3.24 3.24 3.31
Z: -1.17 -1.17 -1.15 -1.14 -1.12 -1.11 -0.71 -0.60 1.52 3.03 3.17 3.17 3.19 3.22 3.23 3.24
R_2: -1.25 -1.22 -1.19 -1.17 -1.10 -1.10 -0.77 -0.68 1.73 3.08 3.09 3.20 3.23 3.23 3.24 3.27
T_2: -1.23 -1.18 -1.17 -1.16 -1.13 -1.13 -0.84 -0.71 1.59 3.19 3.21 3.22 3.23 3.24 3.25 3.34
U_2: -1.23 -1.17 -1.14 -1.10 -1.10 -1.08 -0.87 -0.60 1.74 2.99 3.02 3.12 3.14 3.23 3.25 3.25
V_2: -1.23 -1.18 -1.17 -1.16 -1.14 -1.13 -0.84 -0.70 1.59 3.19 3.21 3.22 3.23 3.24 3.25 3.34
0.2 of the way from Γ to X: -1.16 -1.11 -1.10 -1.09 -1.07 -1.07 -0.70 -0.66 1.65 2.99 3.06 3.13 3.14 3.23 3.23 3.24
0.4 of the way from Γ to X: -1.16 -1.12 -1.11 -1.10 -1.09 -1.08 -0.71 -0.64 1.61 3.00 3.12 3.14 3.15 3.23 3.23 3.24
0.6 of the way from Γ to X: -1.15 -1.14 -1.13 -1.11 -1.10 -1.09 -0.71 -0.62 1.56 3.01 3.15 3.16 3.17 3.23 3.23 3.24
0.8 of the way from Γ to X: -1.17 -1.16 -1.14 -1.13 -1.12 -1.11 -0.71 -0.61 1.53 3.02 3.16 3.17 3.19 3.23 3.23 3.24
0.2 of the way from Y to Γ: -1.22 -1.18 -1.16 -1.15 -1.14 -1.10 -1.05 -0.56 1.77 3.03 3.09 3.20 3.23 3.24 3.24 3.31
0.4 of the way from Y to Γ: -1.20 -1.17 -1.16 -1.14 -1.12 -1.10 -0.95 -0.57 1.73 3.03 3.13 3.19 3.23 3.23 3.24 3.30
0.6 of the way from Y to Γ: -1.17 -1.17 -1.13 -1.12 -1.09 -1.08 -0.82 -0.61 1.69 3.03 3.12 3.15 3.22 3.23 3.24 3.29
0.8 of the way from Y to Γ: -1.17 -1.11 -1.11 -1.09 -1.08 -1.07 -0.72 -0.66 1.68 3.02 3.04 3.14 3.18 3.22 3.23 3.24
0.2 of the way from Γ to Z: -1.16 -1.11 -1.10 -1.09 -1.07 -1.07 -0.70 -0.66 1.65 3.00 3.06 3.13 3.14 3.23 3.23 3.24
0.4 of the way from Γ to Z: -1.16 -1.12 -1.11 -1.10 -1.08 -1.08 -0.71 -0.64 1.61 3.01 3.12 3.14 3.15 3.23 3.23 3.24
0.6 of the way from Γ to Z: -1.15 -1.14 -1.13 -1.11 -1.10 -1.09 -0.71 -0.62 1.56 3.02 3.15 3.16 3.17 3.23 3.23 3.24
0.8 of the way from Γ to Z: -1.18 -1.16 -1.14 -1.13 -1.11 -1.10 -0.71 -0.61 1.53 3.02 3.16 3.17 3.19 3.22 3.23 3.24
0.2 of the way from R_2 to Γ: -1.23 -1.21 -1.20 -1.15 -1.11 -1.10 -0.79 -0.66 1.67 3.09 3.15 3.21 3.22 3.23 3.24 3.31
0.4 of the way from R_2 to Γ: -1.21 -1.18 -1.17 -1.15 -1.13 -1.12 -0.82 -0.63 1.58 3.12 3.19 3.20 3.22 3.23 3.24 3.33
0.6 of the way from R_2 to Γ: -1.18 -1.17 -1.16 -1.12 -1.11 -1.10 -0.79 -0.62 1.56 3.12 3.13 3.18 3.22 3.23 3.24 3.28
0.8 of the way from R_2 to Γ: -1.17 -1.12 -1.11 -1.10 -1.09 -1.08 -0.73 -0.65 1.62 3.03 3.11 3.15 3.19 3.23 3.23 3.24
0.2 of the way from Γ to T_2: -1.16 -1.12 -1.11 -1.09 -1.08 -1.07 -0.72 -0.65 1.66 3.03 3.06 3.14 3.18 3.22 3.23 3.24
0.4 of the way from Γ to T_2: -1.19 -1.17 -1.15 -1.13 -1.09 -1.08 -0.79 -0.61 1.64 3.11 3.11 3.16 3.22 3.23 3.24 3.25
0.6 of the way from Γ to T_2: -1.22 -1.18 -1.16 -1.15 -1.11 -1.10 -0.85 -0.61 1.63 3.14 3.16 3.19 3.23 3.23 3.24 3.29
0.8 of the way from Γ to T_2: -1.20 -1.20 -1.18 -1.15 -1.13 -1.12 -0.86 -0.67 1.61 3.17 3.18 3.23 3.23 3.24 3.25 3.30
0.2 of the way from U_2 to Γ: -1.21 -1.17 -1.15 -1.10 -1.09 -1.08 -0.85 -0.61 1.67 2.99 3.10 3.12 3.14 3.23 3.25 3.25
0.4 of the way from U_2 to Γ: -1.17 -1.17 -1.15 -1.09 -1.09 -1.08 -0.81 -0.61 1.56 2.99 3.13 3.14 3.17 3.23 3.24 3.24
0.6 of the way from U_2 to Γ: -1.16 -1.13 -1.13 -1.09 -1.08 -1.08 -0.76 -0.62 1.54 2.99 3.13 3.14 3.18 3.23 3.24 3.24
0.8 of the way from U_2 to Γ: -1.17 -1.12 -1.11 -1.08 -1.08 -1.07 -0.72 -0.65 1.61 2.99 3.12 3.13 3.14 3.23 3.23 3.24
0.2 of the way from Γ to V_2: -1.16 -1.12 -1.11 -1.09 -1.08 -1.07 -0.72 -0.65 1.66 3.03 3.06 3.14 3.18 3.22 3.23 3.24
0.4 of the way from Γ to V_2: -1.19 -1.17 -1.15 -1.13 -1.09 -1.08 -0.79 -0.61 1.64 3.10 3.11 3.17 3.22 3.23 3.24 3.25
0.6 of the way from Γ to V_2: -1.22 -1.18 -1.16 -1.15 -1.12 -1.09 -0.85 -0.61 1.63 3.14 3.17 3.18 3.23 3.23 3.24 3.29
0.8 of the way from Γ to V_2: -1.21 -1.20 -1.17 -1.15 -1.13 -1.12 -0.86 -0.66 1.60 3.18 3.18 3.23 3.23 3.24 3.25 3.30
The density of states per eV and atom, smeared by 0.1 eV, against the energy in eV from the valence top. An orbital's share counts only what lies in the atoms' spheres. Energies with no states are left out. Columns: total, Mn d, Br p, Sr d, Cs p, Cs d, Hg d, Pb s, Pb p, up, down.
-8.0: 0.15 0.00 0.01 0.00 0.00 0.00 0.00 0.07 0.00 0.06 0.08
-7.8: 0.32 0.00 0.02 0.00 0.13 0.00 0.01 0.08 0.00 0.16 0.16
-7.6: 3.42 0.00 0.03 0.00 2.72 0.00 0.01 0.11 0.00 1.72 1.71
-7.4: 2.65 0.00 0.02 0.00 2.18 0.00 0.00 0.05 0.00 1.32 1.33
-7.2: 0.08 0.00 0.00 0.00 0.06 0.00 0.00 0.00 0.00 0.04 0.04
-7.0: 0.09 0.00 0.01 0.00 0.00 0.00 0.05 0.01 0.00 0.05 0.04
-6.8: 0.16 0.00 0.01 0.00 0.00 0.00 0.09 0.02 0.00 0.07 0.09
-6.6: 0.31 0.00 0.01 0.00 0.00 0.00 0.26 0.00 0.00 0.17 0.14
-6.4: 0.51 0.00 0.01 0.00 0.00 0.00 0.43 0.00 0.00 0.24 0.27
-6.2: 0.16 0.00 0.00 0.00 0.00 0.00 0.14 0.00 0.00 0.08 0.08
-5.4: 0.03 0.00 0.01 0.00 0.00 0.00 0.00 0.00 0.00 0.03 0.00
-5.2: 0.14 0.00 0.04 0.00 0.00 0.00 0.01 0.00 0.00 0.08 0.05
-5.0: 0.08 0.00 0.02 0.00 0.00 0.00 0.00 0.00 0.00 0.02 0.06
-4.6: 0.02 0.00 0.01 0.00 0.00 0.00 0.00 0.00 0.00 0.02 0.00
-4.4: 0.10 0.00 0.04 0.00 0.00 0.00 0.00 0.00 0.00 0.09 0.01
-4.2: 0.19 0.00 0.08 0.00 0.00 0.00 0.00 0.00 0.00 0.12 0.07
-4.0: 0.29 0.02 0.12 0.00 0.00 0.00 0.00 0.00 0.01 0.11 0.18
-3.8: 0.32 0.07 0.12 0.00 0.00 0.00 0.00 0.00 0.01 0.26 0.06
-3.6: 0.45 0.07 0.17 0.00 0.00 0.00 0.00 0.00 0.01 0.31 0.14
-3.4: 0.51 0.05 0.21 0.00 0.00 0.00 0.00 0.00 0.01 0.24 0.27
-3.2: 1.15 0.24 0.40 0.00 0.01 0.00 0.00 0.00 0.02 0.85 0.30
-3.0: 1.06 0.10 0.45 0.01 0.01 0.00 0.00 0.00 0.03 0.64 0.42
-2.8: 0.63 0.02 0.30 0.00 0.00 0.00 0.01 0.00 0.01 0.21 0.42
-2.6: 0.82 0.01 0.40 0.00 0.01 0.00 0.01 0.00 0.00 0.21 0.61
-2.4: 1.30 0.03 0.64 0.01 0.02 0.00 0.01 0.00 0.00 0.63 0.67
-2.2: 1.49 0.04 0.77 0.01 0.02 0.00 0.01 0.00 0.00 0.71 0.78
-2.0: 1.60 0.05 0.84 0.01 0.02 0.00 0.01 0.00 0.00 0.76 0.84
-1.8: 1.93 0.09 1.03 0.01 0.02 0.01 0.01 0.00 0.00 1.03 0.90
-1.6: 2.22 0.12 1.22 0.00 0.02 0.01 0.01 0.00 0.00 1.23 0.99
-1.4: 1.91 0.06 1.11 0.00 0.01 0.00 0.01 0.01 0.00 1.04 0.87
-1.2: 1.65 0.01 1.01 0.00 0.01 0.00 0.00 0.01 0.00 0.79 0.87
-1.0: 0.47 0.01 0.28 0.00 0.00 0.00 0.00 0.02 0.00 0.22 0.26
-0.8: 0.26 0.02 0.13 0.00 0.00 0.00 0.00 0.03 0.00 0.15 0.11
-0.6: 0.34 0.07 0.15 0.00 0.00 0.00 0.00 0.03 0.00 0.24 0.11
-0.4: 0.17 0.05 0.07 0.00 0.00 0.00 0.00 0.01 0.00 0.16 0.01
-0.2: 0.08 0.03 0.03 0.00 0.00 0.00 0.00 0.00 0.00 0.08 0.00
0.0: 0.05 0.01 0.02 0.00 0.00 0.00 0.00 0.00 0.00 0.05 0.00
1.4: 0.02 0.00 0.00 0.00 0.00 0.00 0.00 0.00 0.00 0.01 0.01
1.6: 0.10 0.00 0.02 0.00 0.00 0.00 0.00 0.00 0.01 0.03 0.07
1.8: 0.09 0.00 0.02 0.00 0.00 0.00 0.00 0.00 0.01 0.05 0.04
2.0: 0.03 0.00 0.01 0.00 0.00 0.00 0.00 0.00 0.00 0.03 0.00
2.8: 0.01 0.00 0.00 0.00 0.00 0.00 0.00 0.00 0.00 0.00 0.01
3.0: 0.20 0.07 0.01 0.00 0.00 0.00 0.00 0.00 0.03 0.04 0.16
3.2: 0.70 0.41 0.02 0.00 0.00 0.00 0.00 0.00 0.05 0.07 0.63
3.4: 0.32 0.16 0.02 0.00 0.00 0.00 0.00 0.00 0.03 0.06 0.26
3.6: 0.16 0.03 0.02 0.00 0.00 0.00 0.00 0.00 0.03 0.08 0.08
3.8: 0.24 0.10 0.02 0.00 0.00 0.00 0.00 0.00 0.03 0.07 0.17
4.0: 0.41 0.07 0.04 0.01 0.00 0.00 0.00 0.00 0.09 0.18 0.23
4.2: 0.63 0.03 0.07 0.02 0.00 0.00 0.00 0.00 0.16 0.28 0.35
4.4: 0.36 0.02 0.04 0.01 0.00 0.00 0.00 0.00 0.09 0.17 0.19
4.6: 0.12 0.01 0.02 0.00 0.00 0.00 0.00 0.00 0.02 0.04 0.07
4.8: 0.20 0.02 0.03 0.00 0.00 0.00 0.00 0.00 0.03 0.08 0.12
5.0: 0.21 0.00 0.02 0.00 0.00 0.01 0.00 0.00 0.01 0.12 0.09
5.2: 0.31 0.00 0.02 0.02 0.00 0.02 0.00 0.00 0.02 0.18 0.13
5.4: 0.75 0.01 0.04 0.09 0.00 0.05 0.00 0.00 0.02 0.40 0.35
5.6: 1.02 0.01 0.06 0.16 0.01 0.07 0.00 0.00 0.02 0.52 0.50
5.8: 1.03 0.01 0.06 0.12 0.01 0.09 0.00 0.00 0.02 0.51 0.53
6.0: 1.03 0.00 0.06 0.06 0.01 0.11 0.00 0.00 0.02 0.50 0.53
6.2: 0.95 0.00 0.06 0.04 0.01 0.11 0.00 0.00 0.02 0.49 0.47
6.4: 0.94 0.00 0.05 0.04 0.01 0.13 0.00 0.00 0.02 0.48 0.46
6.6: 1.20 0.00 0.06 0.04 0.01 0.20 0.00 0.00 0.02 0.62 0.58
6.8: 1.12 0.01 0.06 0.04 0.01 0.20 0.00 0.00 0.01 0.55 0.58
7.0: 1.06 0.01 0.05 0.04 0.01 0.21 0.00 0.00 0.01 0.53 0.53
7.2: 1.15 0.01 0.06 0.05 0.01 0.24 0.00 0.00 0.01 0.55 0.59
7.4: 1.03 0.00 0.06 0.05 0.01 0.22 0.00 0.00 0.01 0.51 0.52
7.6: 1.13 0.00 0.07 0.08 0.01 0.24 0.00 0.00 0.01 0.59 0.54
7.8: 1.04 0.00 0.07 0.06 0.01 0.23 0.00 0.00 0.01 0.51 0.54
8.0: 1.12 0.00 0.08 0.07 0.01 0.25 0.00 0.00 0.01 0.56 0.56
8.2: 1.01 0.00 0.07 0.09 0.01 0.18 0.00 0.00 0.01 0.49 0.52

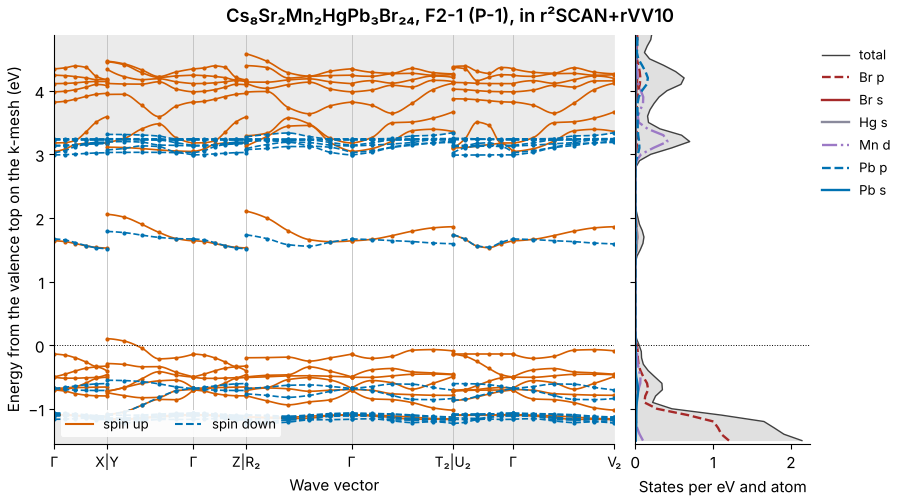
Bands and density of states of F2-1, in its cell of 40 atoms. The gap is 1.52 eV on the k-mesh, which misses an edge, and 1.42 eV along this path. On the mesh the valence top has most weight on Br p, and the conduction bottom on Hg s. Dots are calculated levels and lines join them in order of energy; only 16 bands round the valence top were kept for each spin, and any others lie in the grey areas.
